# The electronic structure of KRb4Mg9Au4H27, state by state

The nominal charges in KRb4Mg9Au4H27 are K +1, Rb +1, Mg +2, Au +1 and H -1. A search with a learned interatomic potential found its low states, of which a few were chosen to stand for the rest. The states were relaxed in DFT (VASP 6.6.1, r²SCAN+rVV10, PAW, a cutoff of 600 eV, no spin-orbit coupling and no U), keeping their symmetry. They were picked by the potential's energies, as the lowest states of the close polymorphs and of some unlike ones, with samples of the orderings, so some low states are left out. The relaxations used a coarser k-mesh than the final energies and bands. A structure is given by its space group, its conventional cell in Å and degrees, and one atom of each site, with its Wyckoff position and fractional coordinates. Wave vectors and meshes refer to the primitive cell that was calculated, which isn't always the one printed. An atom's neighbours are those within 1.2 times the distance of its nearest, with each distance scaled by the two atoms' covalent radii, and any within the sum of those radii.

F1-1, one ordering of polymorph F1, has 45 atoms in the cell that was calculated.
Its relaxation, from the learned potential's structure, with the volume in Å³/atom, the pressure in GPa, the largest force in eV/Å and the energy in meV/atom above the last step's:
14.770 +0.11 0.101 +0.26
14.476 +0.61 0.100 +0.74
14.768 -0.07 0.095 +0.06
14.771 -0.07 0.032 0.00
Relaxed:
P1; a 8.734, b 9.422, c 9.596, α 105.7, β 117.1, γ 92.3
K 0.926 0.115 0.431
Rb 0.464 0.135 0.542
Rb 0.293 0.299 0.179
Rb 0.134 0.483 0.825
Rb 0.775 0.326 0.126
Mg 0.546 0.887 0.017
Mg 0.879 0.882 0.015
Mg 0.214 0.885 0.017
Mg 0.813 0.725 0.229
Mg 0.152 0.733 0.239
Mg 0.486 0.729 0.239
Mg 0.183 0.784 0.617
Mg 0.499 0.720 0.620
Mg 0.841 0.791 0.625
H 0.699 0.738 0.004
H 0.451 0.482 0.545
H 0.745 0.022 0.067
H 0.039 0.738 0.008
H 0.821 0.587 0.647
H 0.061 0.016 0.034
H 0.372 0.742 0.010
H 0.158 0.285 0.408
H 0.398 0.022 0.047
H 0.967 0.599 0.209
H 0.952 0.302 0.931
H 0.995 0.880 0.250
H 0.289 0.595 0.192
H 0.644 0.258 0.359
H 0.334 0.882 0.252
H 0.626 0.590 0.201
H 0.404 0.303 0.941
H 0.665 0.877 0.253
H 0.434 0.838 0.779
H 0.083 0.550 0.537
H 0.292 0.800 0.480
H 0.741 0.816 0.774
H 0.828 0.997 0.614
H 0.590 0.754 0.475
H 0.089 0.804 0.772
H 0.171 0.998 0.628
H 0.932 0.777 0.473
Au 0.728 0.425 0.497
Au 0.247 0.480 0.520
Au 0.289 0.146 0.794
Au 0.900 0.144 0.783
Rb has 6 to 8 H at 2.70–3.34 Å (uncounted ones from 3.33); K has 7 H at 2.65–2.95 Å; Mg has 5 or 6 H at 1.87–2.13 Å; Au has 2 or 3 H at 1.63–1.79 Å.
By those neighbours, the Rb polyhedra share corners, edges and faces with one another and form chains; no two K share an anion; the Mg polyhedra share corners and edges with one another and form sheets; no two Au share an anion. All the bonds between cations and anions together form a three-dimensional network.

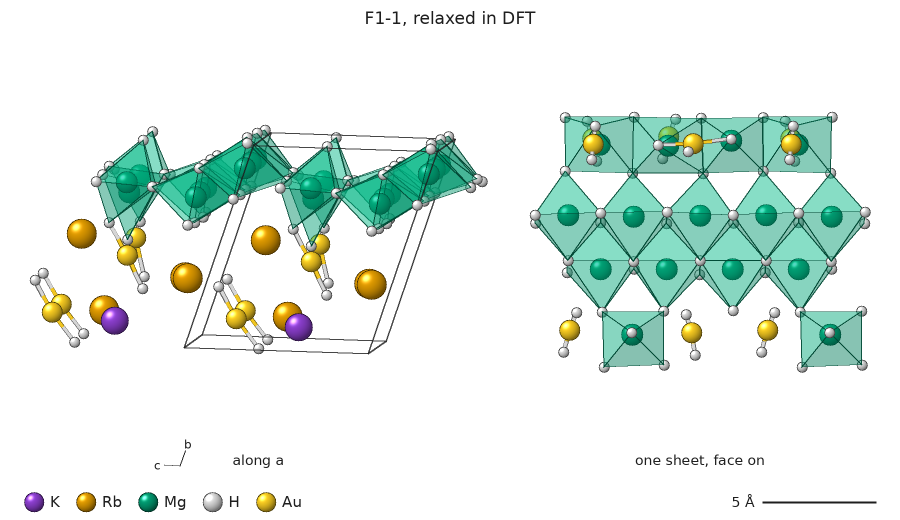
F1-1, relaxed in DFT, seen along a (left) and as one sheet, face on (right), with its conventional cell outlined. Polyhedra are drawn round Mg, and the bonds of Rb and K are left out.

Volume 14.77 Å³/atom. Energy +0.9 meV/atom above DFT's lowest, where the learned potential had 0.0 above its own lowest of these.
On the final k-mesh, 3×3×3, the largest force is 0.044 eV/Å.
The gap is 2.55 eV, and the smallest direct one 2.60 eV.
The valence top lies at k = (-0.333, 0.000, 0.333) in the calculated cell's axes, and is 34% H s, 33% Au d, 17% Au p and 4% Mg p. Its inverse masses along x, y and z are 0.09, 0.45 and 0.07 per electron mass.
The conduction bottom lies at k = (0.000, 0.333, 0.000) in the calculated cell's axes, and is 42% Au p, 21% Rb s, 8% Rb d, 6% H s and 5% Rb p. Its inverse masses along x, y and z are 1.41, -0.06 and 0.36 per electron mass.
The relaxation and the bands in r²SCAN+rVV10 took 4536 s on 16 CPU cores (Intel(R) Xeon(R) Processor).
In our DFT code, on that code's own k-mesh, r²SCAN without rVV10 gives a gap of 2.56 eV and the hybrid with 28.1% exact exchange 4.15 eV. That share is 1/ε∞, with ε∞ = 3.56 from r²SCAN's linear response for S4, since this one's own ε∞ wasn't calculated. Adding the shift gives 4.13 eV.
The bands nearest the valence top, in eV from it:
Γ: -1.74 -1.69 -1.58 -1.50 -1.41 -1.33 -0.79 -0.04 2.56 2.83 3.44 3.67 3.95 4.16 4.22 4.42
X: -1.64 -1.58 -1.54 -1.40 -1.25 -0.94 -0.80 0.01 2.96 3.14 3.18 3.46 3.69 3.73 4.16 4.27
Y: -1.73 -1.64 -1.53 -1.41 -1.33 -1.19 -0.93 -0.09 2.53 2.60 3.76 4.11 4.15 4.23 4.37 4.45
Z: -1.70 -1.51 -1.46 -1.41 -1.39 -1.36 -0.94 -0.02 2.58 2.93 3.77 4.02 4.12 4.22 4.48 4.61
R_2: -1.66 -1.51 -1.47 -1.39 -1.23 -0.93 -0.87 -0.06 2.95 3.05 3.19 3.31 3.68 3.86 4.12 4.28
T_2: -1.69 -1.65 -1.49 -1.46 -1.39 -1.16 -0.98 -0.07 2.59 3.16 3.60 3.68 3.82 3.96 4.21 4.39
U_2: -1.66 -1.59 -1.50 -1.46 -1.22 -0.91 -0.85 -0.01 3.01 3.21 3.28 3.34 3.59 3.87 4.22 4.25
V_2: -1.64 -1.62 -1.46 -1.43 -1.24 -0.93 -0.84 -0.08 3.00 3.06 3.19 3.47 3.58 3.88 4.15 4.36
0.2 of the way from Γ to X: -1.70 -1.63 -1.59 -1.48 -1.42 -1.31 -0.80 -0.03 2.60 2.86 3.46 3.65 3.90 4.08 4.21 4.33
0.4 of the way from Γ to X: -1.68 -1.63 -1.48 -1.45 -1.40 -1.24 -0.80 -0.02 2.69 2.93 3.43 3.63 3.77 4.05 4.14 4.21
0.6 of the way from Γ to X: -1.67 -1.62 -1.48 -1.39 -1.34 -1.11 -0.80 0.00 2.81 3.03 3.31 3.60 3.68 3.89 4.11 4.21
0.8 of the way from Γ to X: -1.66 -1.60 -1.52 -1.39 -1.28 -0.99 -0.80 0.01 2.91 3.11 3.23 3.48 3.71 3.75 4.12 4.29
0.2 of the way from Y to Γ: -1.73 -1.64 -1.54 -1.41 -1.36 -1.19 -0.92 -0.09 2.54 2.62 3.73 4.03 4.12 4.20 4.31 4.43
0.4 of the way from Y to Γ: -1.72 -1.66 -1.56 -1.42 -1.40 -1.22 -0.88 -0.07 2.55 2.68 3.65 3.85 4.11 4.15 4.26 4.40
0.6 of the way from Y to Γ: -1.72 -1.67 -1.58 -1.46 -1.41 -1.26 -0.84 -0.06 2.56 2.76 3.53 3.75 4.06 4.13 4.22 4.40
0.8 of the way from Y to Γ: -1.74 -1.69 -1.59 -1.49 -1.41 -1.31 -0.81 -0.04 2.56 2.82 3.46 3.69 3.98 4.14 4.22 4.42
0.2 of the way from Γ to Z: -1.74 -1.68 -1.56 -1.50 -1.46 -1.33 -0.81 -0.04 2.57 2.83 3.49 3.69 3.98 4.15 4.25 4.44
0.4 of the way from Γ to Z: -1.71 -1.67 -1.59 -1.50 -1.44 -1.33 -0.84 -0.03 2.57 2.84 3.60 3.75 4.04 4.15 4.31 4.46
0.6 of the way from Γ to Z: -1.72 -1.61 -1.56 -1.46 -1.41 -1.34 -0.88 -0.03 2.58 2.87 3.71 3.85 4.09 4.18 4.36 4.54
0.8 of the way from Γ to Z: -1.70 -1.54 -1.48 -1.44 -1.38 -1.35 -0.92 -0.02 2.58 2.91 3.76 3.98 4.10 4.21 4.44 4.59
0.2 of the way from R_2 to Γ: -1.66 -1.53 -1.47 -1.38 -1.25 -0.94 -0.90 -0.06 2.91 2.96 3.24 3.40 3.71 3.86 4.07 4.36
0.4 of the way from R_2 to Γ: -1.67 -1.57 -1.46 -1.40 -1.30 -1.07 -0.89 -0.05 2.77 2.92 3.35 3.54 3.73 3.90 4.08 4.42
0.6 of the way from R_2 to Γ: -1.72 -1.57 -1.49 -1.43 -1.33 -1.26 -0.85 -0.04 2.66 2.86 3.46 3.63 3.75 4.06 4.17 4.27
0.8 of the way from R_2 to Γ: -1.74 -1.61 -1.56 -1.45 -1.42 -1.32 -0.81 -0.04 2.59 2.83 3.46 3.69 3.88 4.08 4.22 4.36
0.2 of the way from Γ to T_2: -1.74 -1.69 -1.54 -1.49 -1.46 -1.32 -0.83 -0.04 2.56 2.78 3.49 3.71 4.01 4.10 4.25 4.46
0.4 of the way from Γ to T_2: -1.72 -1.61 -1.57 -1.49 -1.44 -1.28 -0.90 -0.05 2.57 2.73 3.56 3.75 4.00 4.14 4.32 4.51
0.6 of the way from Γ to T_2: -1.71 -1.58 -1.54 -1.46 -1.41 -1.23 -0.97 -0.06 2.58 2.78 3.61 3.75 3.94 4.16 4.36 4.48
0.8 of the way from Γ to T_2: -1.70 -1.60 -1.50 -1.44 -1.41 -1.18 -0.98 -0.07 2.59 2.98 3.63 3.74 3.86 4.08 4.24 4.39
0.2 of the way from U_2 to Γ: -1.70 -1.56 -1.50 -1.43 -1.25 -0.98 -0.83 -0.01 2.95 3.18 3.26 3.41 3.63 3.89 4.12 4.28
0.4 of the way from U_2 to Γ: -1.76 -1.56 -1.48 -1.41 -1.31 -1.12 -0.82 -0.02 2.82 3.08 3.31 3.59 3.65 3.98 4.08 4.24
0.6 of the way from U_2 to Γ: -1.75 -1.58 -1.48 -1.43 -1.38 -1.26 -0.81 -0.03 2.69 2.95 3.45 3.59 3.76 4.07 4.16 4.22
0.8 of the way from U_2 to Γ: -1.75 -1.61 -1.57 -1.47 -1.42 -1.31 -0.80 -0.03 2.60 2.86 3.46 3.64 3.91 4.07 4.22 4.35
0.2 of the way from Γ to V_2: -1.70 -1.64 -1.59 -1.47 -1.42 -1.27 -0.82 -0.04 2.59 2.82 3.47 3.64 3.96 4.08 4.20 4.36
0.4 of the way from Γ to V_2: -1.65 -1.63 -1.50 -1.44 -1.38 -1.15 -0.87 -0.05 2.66 2.83 3.44 3.65 3.83 4.09 4.15 4.31
0.6 of the way from Γ to V_2: -1.64 -1.62 -1.47 -1.41 -1.32 -1.01 -0.91 -0.07 2.75 2.88 3.37 3.68 3.78 3.90 4.08 4.42
0.8 of the way from Γ to V_2: -1.63 -1.62 -1.47 -1.41 -1.27 -0.94 -0.88 -0.07 2.89 2.96 3.32 3.53 3.65 3.91 4.11 4.32
The density of states per eV and atom, smeared by 0.1 eV, against the energy in eV from the valence top. An orbital's share counts only what lies in the atoms' spheres. Energies with no states are left out. Columns: total, H s, Rb d, Au d.
-7.4: 0.03 0.01 0.00 0.00
-7.2: 0.14 0.03 0.00 0.02
-7.0: 0.07 0.02 0.00 0.02
-6.8: 0.24 0.05 0.00 0.08
-6.6: 0.31 0.07 0.00 0.11
-6.4: 0.20 0.04 0.00 0.05
-6.2: 0.11 0.02 0.00 0.01
-6.0: 0.03 0.01 0.00 0.00
-5.8: 0.12 0.02 0.00 0.01
-5.6: 0.10 0.02 0.00 0.02
-5.4: 0.08 0.02 0.00 0.01
-5.2: 0.20 0.04 0.00 0.03
-5.0: 0.11 0.02 0.00 0.02
-4.8: 0.19 0.04 0.00 0.04
-4.6: 0.16 0.03 0.00 0.05
-4.4: 0.16 0.03 0.00 0.05
-4.2: 0.20 0.04 0.00 0.04
-4.0: 0.20 0.04 0.00 0.03
-3.8: 0.12 0.03 0.00 0.02
-3.6: 0.26 0.04 0.00 0.08
-3.4: 0.69 0.06 0.00 0.40
-3.2: 1.04 0.05 0.00 0.73
-3.0: 0.92 0.06 0.00 0.60
-2.8: 0.76 0.06 0.00 0.46
-2.6: 0.65 0.06 0.00 0.37
-2.4: 0.45 0.07 0.00 0.15
-2.2: 0.42 0.09 0.00 0.09
-2.0: 0.37 0.09 0.00 0.05
-1.8: 0.47 0.12 0.00 0.06
-1.6: 0.44 0.11 0.00 0.06
-1.4: 0.44 0.12 0.00 0.05
-1.2: 0.21 0.06 0.00 0.02
-1.0: 0.21 0.05 0.00 0.03
-0.8: 0.14 0.03 0.00 0.02
-0.6: 0.01 0.00 0.00 0.00
-0.2: 0.06 0.01 0.00 0.01
0.0: 0.16 0.03 0.00 0.02
0.2: 0.01 0.00 0.00 0.00
2.4: 0.01 0.00 0.00 0.00
2.6: 0.08 0.00 0.00 0.00
2.8: 0.15 0.00 0.00 0.00
3.0: 0.15 0.00 0.00 0.00
3.2: 0.13 0.00 0.00 0.00
3.4: 0.15 0.00 0.00 0.00
3.6: 0.17 0.00 0.01 0.01
3.8: 0.24 0.01 0.01 0.01
4.0: 0.23 0.01 0.01 0.01
4.2: 0.25 0.01 0.01 0.01
4.4: 0.30 0.01 0.01 0.01
4.6: 0.31 0.01 0.01 0.01
4.8: 0.36 0.01 0.02 0.01
5.0: 0.38 0.01 0.02 0.01
5.2: 0.35 0.01 0.02 0.01
5.4: 0.32 0.01 0.02 0.01
5.6: 0.31 0.01 0.02 0.01
5.8: 0.34 0.01 0.02 0.01
6.0: 0.37 0.01 0.03 0.01
6.2: 0.39 0.02 0.03 0.01
6.4: 0.35 0.01 0.03 0.01
6.6: 0.36 0.02 0.03 0.01
6.8: 0.37 0.02 0.04 0.01
7.0: 0.43 0.02 0.05 0.01
7.2: 0.38 0.01 0.05 0.01
7.4: 0.33 0.01 0.04 0.01
7.6: 0.37 0.01 0.05 0.01
7.8: 0.41 0.02 0.06 0.01
8.0: 0.41 0.02 0.06 0.01
8.2: 0.42 0.02 0.06 0.01
8.4: 0.42 0.02 0.07 0.01
8.6: 0.41 0.02 0.07 0.01
8.8: 0.45 0.02 0.08 0.01
9.0: 0.45 0.02 0.08 0.01
9.2: 0.46 0.02 0.08 0.01
9.4: 0.46 0.02 0.08 0.01
9.6: 0.46 0.02 0.08 0.01
9.8: 0.46 0.02 0.09 0.01
10.0: 0.47 0.02 0.08 0.01
10.2: 0.42 0.02 0.07 0.01
10.4: 0.44 0.02 0.08 0.01
10.6: 0.44 0.02 0.07 0.01
10.8: 0.44 0.02 0.07 0.01
11.0: 0.44 0.02 0.07 0.01
11.2: 0.43 0.02 0.06 0.01
11.4: 0.41 0.02 0.06 0.01
11.6: 0.42 0.02 0.06 0.01
11.8: 0.38 0.02 0.05 0.01
12.0: 0.40 0.02 0.05 0.01
12.2: 0.41 0.02 0.05 0.01
12.4: 0.42 0.02 0.05 0.01
12.6: 0.43 0.02 0.05 0.01
12.8: 0.45 0.02 0.05 0.01
13.0: 0.43 0.02 0.04 0.01
13.2: 0.41 0.02 0.04 0.01
13.4: 0.44 0.02 0.04 0.01
13.6: 0.43 0.02 0.04 0.01

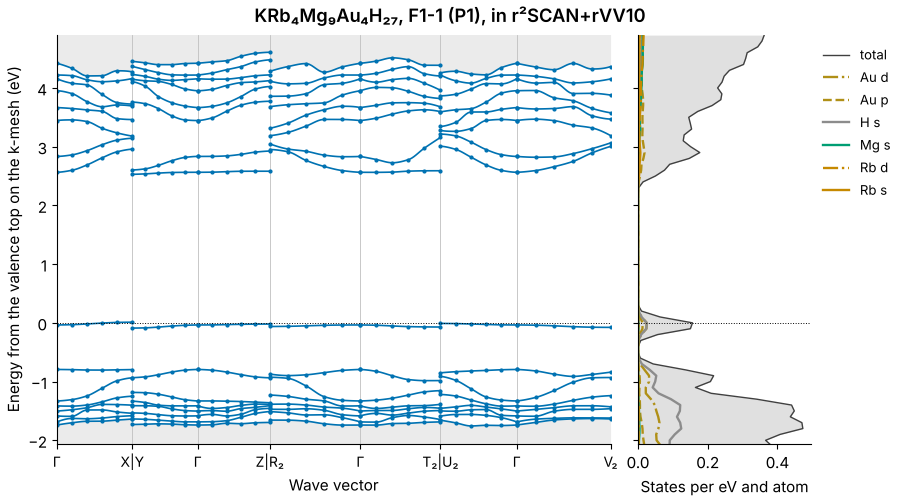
Bands and density of states of F1-1, in its cell of 45 atoms. The gap is 2.55 eV on the k-mesh, which misses an edge, and 2.52 eV along this path. On the mesh the valence top has most weight on H s, and the conduction bottom on Au p. Dots are calculated levels and lines join them in order of energy; only 16 bands round the valence top were kept, and any others lie in the grey areas.

F1-2, an ordering of polymorph F1, has 45 atoms in the cell that was calculated.
Its relaxation, from the learned potential's structure, with the volume in Å³/atom, the pressure in GPa, the largest force in eV/Å and the energy in meV/atom above the last step's:
14.759 +0.10 0.116 +0.30
14.465 +0.53 0.115 +0.69
14.771 -0.09 0.091 +0.04
14.792 -0.13 0.038 0.00
Relaxed:
P1; a 8.742, b 9.411, c 9.605, α 72.4, β 63.0, γ 88.3
K 0.890 0.295 0.826
Rb 0.078 0.133 0.458
Rb 0.508 0.127 0.566
Rb 0.695 0.483 0.178
Rb 0.353 0.326 0.879
Mg 0.470 0.883 0.985
Mg 0.136 0.880 0.986
Mg 0.804 0.883 0.982
Mg 0.415 0.726 0.769
Mg 0.085 0.729 0.761
Mg 0.750 0.724 0.762
Mg 0.434 0.783 0.382
Mg 0.116 0.718 0.382
Mg 0.784 0.792 0.374
H 0.303 0.736 0.997
H 0.083 0.483 0.465
H 0.321 0.020 0.939
H 0.968 0.736 0.992
H 0.820 0.587 0.358
H 0.974 0.016 0.966
H 0.637 0.738 0.991
H 0.226 0.286 0.609
H 0.650 0.020 0.954
H 0.241 0.597 0.790
H 0.981 0.303 0.056
H 0.252 0.877 0.752
H 0.900 0.589 0.807
H 0.731 0.267 0.654
H 0.917 0.877 0.749
H 0.571 0.590 0.795
H 0.560 0.306 0.044
H 0.588 0.874 0.750
H 0.344 0.833 0.222
H 0.449 0.546 0.466
H 0.188 0.800 0.520
H 0.032 0.814 0.226
H 0.796 0.000 0.376
H 0.883 0.758 0.525
H 0.682 0.801 0.228
H 0.453 0.001 0.362
H 0.540 0.782 0.525
Au 0.777 0.431 0.512
Au 0.263 0.479 0.488
Au 0.515 0.148 0.193
Au 0.888 0.145 0.205
Rb has 6 to 8 H at 2.72–3.32 Å (uncounted ones from 3.36); K has 8 H at 2.66–3.02 Å; Mg has 5 or 6 H at 1.87–2.15 Å; Au has 2 or 3 H at 1.63–1.78 Å.
By those neighbours, the Rb polyhedra share corners and edges with one another and form chains; no two K share an anion; the Mg polyhedra share corners and edges with one another and form sheets; no two Au share an anion. All the bonds between cations and anions together form a three-dimensional network.

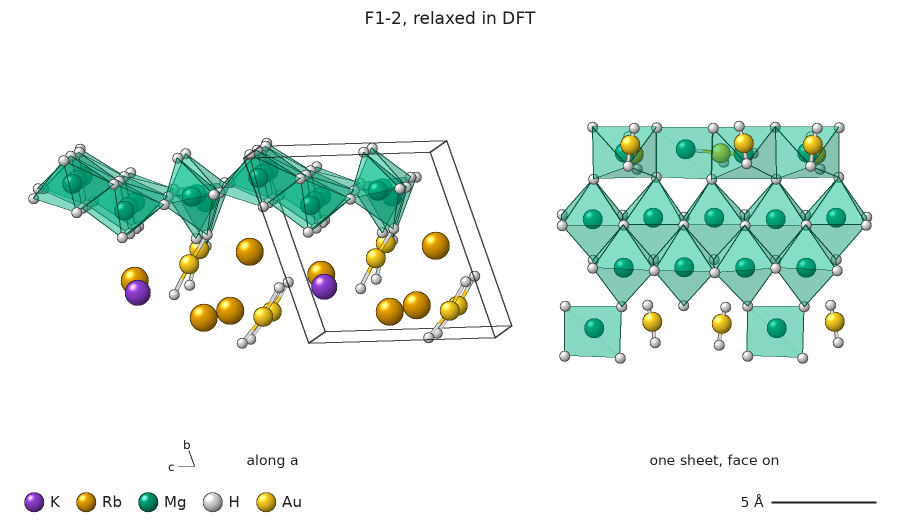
F1-2, relaxed in DFT, seen along a (left) and as one sheet, face on (right), with its conventional cell outlined. Polyhedra are drawn round Mg, and the bonds of Rb and K are left out.

Volume 14.79 Å³/atom. Energy +1.2 meV/atom above DFT's lowest, where the learned potential had +0.4 above its own lowest of these.
On the final k-mesh, 3×3×3, the largest force is 0.036 eV/Å.
The gap is 2.46 eV, and the smallest direct one 2.51 eV.
The valence top lies at k = (0.333, 0.000, 0.333) in the calculated cell's axes, and is 34% H s, 33% Au d, 17% Au p and 4% Mg p. Its inverse masses along x, y and z are -0.01, 0.20 and 0.05 per electron mass.
The conduction bottom lies at k = (0.000, 0.333, 0.000) in the calculated cell's axes, and is 41% Au p, 16% Rb s, 10% K s, 7% Rb d and 6% H s. Its inverse masses along x, y and z are 1.57, 0.10 and -0.01 per electron mass.
The relaxation and the bands in r²SCAN+rVV10 took 3437 s on 16 CPU cores (AMD EPYC).
In our DFT code, on that code's own k-mesh, r²SCAN without rVV10 gives a gap of 2.50 eV and the hybrid with 28.1% exact exchange 4.08 eV. That share is 1/ε∞, with ε∞ = 3.56 from r²SCAN's linear response for S4, since this one's own ε∞ wasn't calculated. Adding the shift gives 4.04 eV.
The density of states per eV and atom, smeared by 0.1 eV, against the energy in eV from the valence top. An orbital's share counts only what lies in the atoms' spheres. Energies with no states are left out. Columns: total, H s, Rb d, Au d.
-7.4: 0.04 0.01 0.00 0.01
-7.2: 0.14 0.03 0.00 0.03
-7.0: 0.08 0.02 0.00 0.02
-6.8: 0.26 0.06 0.00 0.08
-6.6: 0.29 0.06 0.00 0.11
-6.4: 0.18 0.04 0.00 0.04
-6.2: 0.11 0.02 0.00 0.01
-6.0: 0.03 0.01 0.00 0.00
-5.8: 0.12 0.03 0.00 0.01
-5.6: 0.09 0.02 0.00 0.02
-5.4: 0.09 0.02 0.00 0.02
-5.2: 0.20 0.04 0.00 0.03
-5.0: 0.11 0.02 0.00 0.02
-4.8: 0.20 0.04 0.00 0.05
-4.6: 0.16 0.03 0.00 0.05
-4.4: 0.18 0.03 0.00 0.05
-4.2: 0.19 0.04 0.00 0.03
-4.0: 0.19 0.04 0.00 0.03
-3.8: 0.13 0.03 0.00 0.02
-3.6: 0.32 0.05 0.00 0.11
-3.4: 0.76 0.06 0.00 0.46
-3.2: 1.01 0.05 0.00 0.71
-3.0: 0.91 0.06 0.00 0.60
-2.8: 0.70 0.06 0.00 0.42
-2.6: 0.60 0.06 0.00 0.33
-2.4: 0.45 0.07 0.00 0.15
-2.2: 0.40 0.09 0.00 0.09
-2.0: 0.35 0.09 0.00 0.05
-1.8: 0.47 0.12 0.00 0.06
-1.6: 0.42 0.11 0.00 0.06
-1.4: 0.46 0.12 0.00 0.05
-1.2: 0.18 0.05 0.00 0.02
-1.0: 0.18 0.04 0.00 0.03
-0.8: 0.17 0.04 0.00 0.02
-0.6: 0.01 0.00 0.00 0.00
-0.2: 0.04 0.01 0.00 0.01
0.0: 0.17 0.03 0.00 0.03
0.2: 0.01 0.00 0.00 0.00
2.4: 0.04 0.00 0.00 0.00
2.6: 0.07 0.00 0.00 0.00
2.8: 0.15 0.00 0.00 0.00
3.0: 0.13 0.00 0.00 0.00
3.2: 0.16 0.00 0.00 0.00
3.4: 0.14 0.00 0.00 0.00
3.6: 0.20 0.01 0.01 0.01
3.8: 0.24 0.01 0.01 0.01
4.0: 0.23 0.01 0.01 0.01
4.2: 0.25 0.01 0.01 0.01
4.4: 0.30 0.01 0.01 0.01
4.6: 0.31 0.01 0.01 0.01
4.8: 0.37 0.01 0.02 0.01
5.0: 0.37 0.01 0.02 0.01
5.2: 0.33 0.01 0.02 0.01
5.4: 0.33 0.01 0.02 0.01
5.6: 0.31 0.01 0.02 0.01
5.8: 0.34 0.01 0.02 0.01
6.0: 0.38 0.02 0.03 0.01
6.2: 0.38 0.02 0.03 0.01
6.4: 0.36 0.01 0.03 0.01
6.6: 0.34 0.01 0.03 0.01
6.8: 0.37 0.02 0.04 0.01
7.0: 0.43 0.02 0.05 0.01
7.2: 0.37 0.01 0.05 0.01
7.4: 0.34 0.01 0.05 0.01
7.6: 0.38 0.02 0.05 0.01
7.8: 0.42 0.02 0.06 0.01
8.0: 0.43 0.02 0.06 0.01
8.2: 0.42 0.02 0.06 0.01
8.4: 0.40 0.02 0.07 0.01
8.6: 0.43 0.02 0.07 0.01
8.8: 0.45 0.02 0.08 0.01
9.0: 0.44 0.02 0.07 0.01

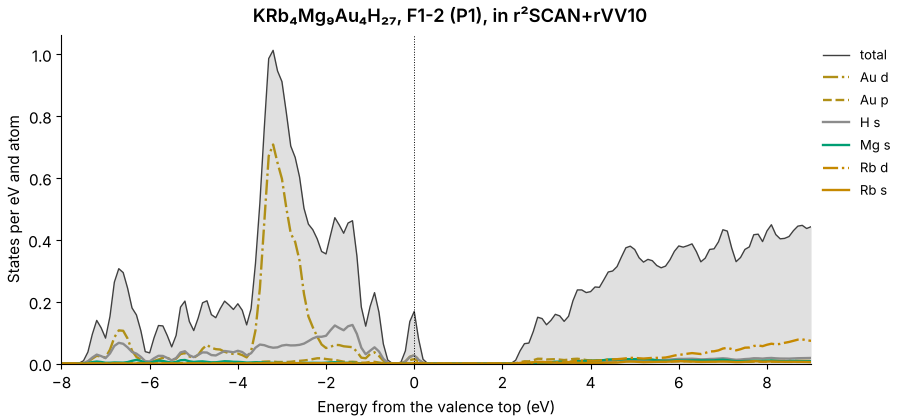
Density of states of F1-2, smeared by 0.1 eV. The gap on the k-mesh is 2.46 eV. The valence top has most weight on H s, and the conduction bottom on Au p. No bands along a path were calculated for this cell of 45 atoms.

F1-3, an ordering of polymorph F1, has 45 atoms in the cell that was calculated.
Its relaxation, from the learned potential's structure, with the volume in Å³/atom, the pressure in GPa, the largest force in eV/Å and the energy in meV/atom above the last step's:
14.758 +0.11 0.097 +0.29
14.465 +0.60 0.100 +0.71
14.749 -0.06 0.129 +0.09
14.759 -0.14 0.064 +0.05
14.746 -0.08 0.066 +0.04
14.739 -0.03 0.035 0.00
Relaxed:
P1; a 8.738, b 9.342, c 9.597, α 105.1, β 116.9, γ 92.1
K 0.126 0.493 0.830
Rb 0.463 0.129 0.539
Rb 0.286 0.297 0.177
Rb 0.924 0.124 0.428
Rb 0.755 0.323 0.107
Mg 0.545 0.881 0.013
Mg 0.877 0.877 0.013
Mg 0.214 0.883 0.016
Mg 0.815 0.723 0.232
Mg 0.152 0.728 0.239
Mg 0.486 0.724 0.237
Mg 0.185 0.781 0.620
Mg 0.502 0.719 0.622
Mg 0.842 0.792 0.627
H 0.700 0.732 0.004
H 0.453 0.485 0.546
H 0.741 0.018 0.059
H 0.040 0.734 0.007
H 0.831 0.589 0.655
H 0.059 0.013 0.033
H 0.369 0.736 0.007
H 0.172 0.286 0.408
H 0.399 0.020 0.046
H 0.969 0.594 0.214
H 0.955 0.313 0.928
H 0.994 0.874 0.246
H 0.289 0.591 0.191
H 0.632 0.272 0.356
H 0.333 0.878 0.249
H 0.632 0.587 0.207
H 0.383 0.321 0.935
H 0.661 0.871 0.248
H 0.435 0.837 0.778
H 0.084 0.542 0.546
H 0.291 0.797 0.480
H 0.742 0.814 0.774
H 0.827 0.001 0.622
H 0.592 0.755 0.476
H 0.090 0.804 0.773
H 0.185 0.002 0.639
H 0.935 0.780 0.475
Au 0.726 0.433 0.500
Au 0.251 0.480 0.526
Au 0.284 0.158 0.796
Au 0.901 0.152 0.786
Rb has 6 to 8 H at 2.71–3.32 Å (uncounted ones from 3.36); K has 8 H at 2.63–3.09 Å; Mg has 5 or 6 H at 1.88–2.18 Å; Au has 2 or 3 H at 1.62–1.78 Å.
By those neighbours, the Rb polyhedra share corners, edges and faces with one another and form chains; no two K share an anion; the Mg polyhedra share corners and edges with one another and form sheets; no two Au share an anion. All the bonds between cations and anions together form a three-dimensional network.

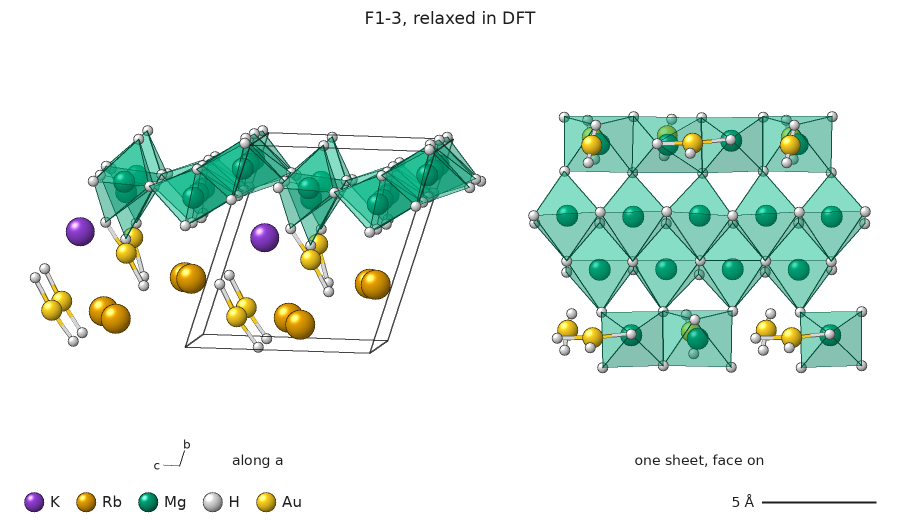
F1-3, relaxed in DFT, seen along a (left) and as one sheet, face on (right), with its conventional cell outlined. Polyhedra are drawn round Mg, and the bonds of Rb and K are left out.

Volume 14.74 Å³/atom. Energy +2.1 meV/atom above DFT's lowest, where the learned potential had +1.0 above its own lowest of these.
On the final k-mesh, 3×3×3, the largest force is 0.044 eV/Å.
The gap is 2.43 eV, and the smallest direct one 2.45 eV.
The valence top lies at k = (-0.333, 0.000, 0.333) in the calculated cell's axes, and is 33% H s, 33% Au d, 18% Au p and 4% Mg p. Its inverse masses along x, y and z are 0.06, 0.31 and 0.05 per electron mass.
The conduction bottom lies at k = (0.000, 0.000, 0.000) in the calculated cell's axes, and is 44% Au p, 20% Rb s, 7% H s, 7% Rb d and 5% Rb p. Its inverse masses along x, y and z are 1.81, 0.13 and 0.04 per electron mass.
The relaxation and the bands in r²SCAN+rVV10 took 6641 s on 16 CPU cores (AMD EPYC).
In our DFT code, on that code's own k-mesh, r²SCAN without rVV10 gives a gap of 2.47 eV and the hybrid with 28.1% exact exchange 4.05 eV. That share is 1/ε∞, with ε∞ = 3.56 from r²SCAN's linear response for S4, since this one's own ε∞ wasn't calculated. Adding the shift gives 4.00 eV.
The density of states per eV and atom, smeared by 0.1 eV, against the energy in eV from the valence top. An orbital's share counts only what lies in the atoms' spheres. Energies with no states are left out. Columns: total, H s, Rb d, Au d.
-7.6: 0.01 0.00 0.00 0.00
-7.4: 0.07 0.01 0.00 0.01
-7.2: 0.13 0.03 0.00 0.02
-7.0: 0.10 0.02 0.00 0.03
-6.8: 0.32 0.07 0.00 0.11
-6.6: 0.28 0.06 0.00 0.09
-6.4: 0.17 0.04 0.00 0.03
-6.2: 0.04 0.01 0.00 0.01
-6.0: 0.07 0.02 0.00 0.01
-5.8: 0.12 0.02 0.00 0.02
-5.6: 0.06 0.01 0.00 0.01
-5.4: 0.15 0.03 0.00 0.02
-5.2: 0.16 0.03 0.00 0.02
-5.0: 0.12 0.02 0.00 0.02
-4.8: 0.17 0.03 0.00 0.05
-4.6: 0.15 0.03 0.00 0.05
-4.4: 0.21 0.04 0.00 0.05
-4.2: 0.18 0.04 0.00 0.04
-4.0: 0.20 0.04 0.00 0.04
-3.8: 0.13 0.03 0.00 0.02
-3.6: 0.39 0.05 0.00 0.16
-3.4: 0.88 0.06 0.00 0.56
-3.2: 1.00 0.05 0.00 0.70
-3.0: 0.87 0.06 0.00 0.55
-2.8: 0.70 0.06 0.00 0.41
-2.6: 0.58 0.06 0.00 0.30
-2.4: 0.45 0.08 0.00 0.13
-2.2: 0.40 0.09 0.00 0.07
-2.0: 0.42 0.11 0.00 0.06
-1.8: 0.47 0.12 0.00 0.06
-1.6: 0.44 0.12 0.00 0.05
-1.4: 0.36 0.10 0.00 0.04
-1.2: 0.16 0.04 0.00 0.02
-1.0: 0.22 0.05 0.00 0.04
-0.8: 0.05 0.01 0.00 0.01
-0.2: 0.04 0.01 0.00 0.01
0.0: 0.17 0.03 0.00 0.03
0.2: 0.01 0.00 0.00 0.00
2.4: 0.06 0.00 0.00 0.00
2.6: 0.08 0.00 0.00 0.00
2.8: 0.17 0.00 0.00 0.00
3.0: 0.13 0.00 0.00 0.00
3.2: 0.15 0.00 0.00 0.00
3.4: 0.14 0.00 0.00 0.00
3.6: 0.22 0.01 0.01 0.01
3.8: 0.23 0.01 0.01 0.01
4.0: 0.24 0.01 0.01 0.01
4.2: 0.25 0.01 0.01 0.01
4.4: 0.31 0.01 0.01 0.01
4.6: 0.34 0.01 0.02 0.01
4.8: 0.35 0.01 0.02 0.01
5.0: 0.37 0.01 0.02 0.01
5.2: 0.34 0.01 0.02 0.01
5.4: 0.34 0.01 0.02 0.01
5.6: 0.31 0.01 0.02 0.01
5.8: 0.36 0.01 0.03 0.01
6.0: 0.37 0.02 0.03 0.01
6.2: 0.37 0.01 0.03 0.01
6.4: 0.35 0.01 0.03 0.01
6.6: 0.37 0.01 0.04 0.01
6.8: 0.36 0.01 0.04 0.01
7.0: 0.42 0.02 0.05 0.01
7.2: 0.37 0.01 0.04 0.01
7.4: 0.34 0.01 0.04 0.01
7.6: 0.40 0.02 0.05 0.01
7.8: 0.39 0.02 0.05 0.01
8.0: 0.45 0.02 0.07 0.01
8.2: 0.40 0.02 0.06 0.01
8.4: 0.40 0.02 0.07 0.01
8.6: 0.45 0.02 0.07 0.01
8.8: 0.43 0.02 0.07 0.01

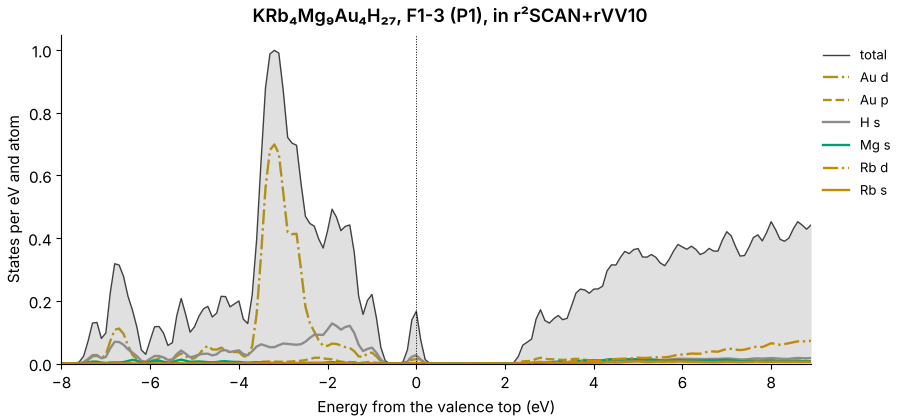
Density of states of F1-3, smeared by 0.1 eV. The gap on the k-mesh is 2.43 eV. The valence top has most weight on H s, and the conduction bottom on Au p. No bands along a path were calculated for this cell of 45 atoms.

F1-4, an ordering of polymorph F1, has 45 atoms in the cell that was calculated.
Relaxed:
P1; a 8.745, b 9.375, c 9.607, α 105.6, β 117.0, γ 92.0
K 0.781 0.329 0.132
Rb 0.466 0.140 0.541
Rb 0.291 0.298 0.173
Rb 0.930 0.122 0.438
Rb 0.133 0.479 0.826
Mg 0.545 0.886 0.016
Mg 0.876 0.881 0.013
Mg 0.212 0.882 0.015
Mg 0.811 0.722 0.228
Mg 0.151 0.731 0.238
Mg 0.486 0.727 0.239
Mg 0.183 0.782 0.619
Mg 0.499 0.720 0.619
Mg 0.840 0.790 0.626
H 0.698 0.738 0.003
H 0.449 0.485 0.541
H 0.742 0.025 0.063
H 0.038 0.735 0.007
H 0.824 0.587 0.650
H 0.058 0.014 0.030
H 0.371 0.739 0.009
H 0.161 0.287 0.395
H 0.394 0.020 0.044
H 0.965 0.594 0.208
H 0.942 0.303 0.940
H 0.993 0.876 0.247
H 0.290 0.594 0.193
H 0.639 0.273 0.341
H 0.332 0.881 0.251
H 0.628 0.587 0.203
H 0.429 0.304 0.947
H 0.661 0.874 0.250
H 0.433 0.835 0.778
H 0.079 0.544 0.535
H 0.289 0.800 0.480
H 0.739 0.813 0.774
H 0.827 0.999 0.626
H 0.590 0.755 0.475
H 0.088 0.800 0.772
H 0.179 0.000 0.645
H 0.933 0.781 0.474
Au 0.727 0.433 0.489
Au 0.245 0.480 0.516
Au 0.308 0.147 0.806
Au 0.895 0.145 0.794
Rb has 7 or 8 H at 2.72–3.43 Å (uncounted ones from 3.31); K has 6 H at 2.64–2.94 Å; Mg has 5 or 6 H at 1.88–2.16 Å; Au has 2 or 3 H at 1.63–1.78 Å.
By those neighbours, the Rb polyhedra share corners, edges and faces with one another and form chains; no two K share an anion; the Mg polyhedra share corners and edges with one another and form sheets; no two Au share an anion. All the bonds between cations and anions together form a three-dimensional network.
Volume 14.76 Å³/atom. Energy +3.5 meV/atom above DFT's lowest, where the learned potential had +2.5 above its own lowest of these.
On the final k-mesh, 3×3×3, the largest force is 0.027 eV/Å.
The gap is 2.52 eV, and the smallest direct one 2.55 eV.
The valence top lies at k = (-0.333, 0.000, 0.333) in the calculated cell's axes, and is 34% H s, 33% Au d, 18% Au p and 4% Mg p. Its inverse masses along x, y and z are 0.04, 0.29 and 0.06 per electron mass.
The conduction bottom lies at k = (0.000, 0.333, 0.000) in the calculated cell's axes, and is 41% Au p, 21% Rb s, 10% Rb d, 6% H s and 4% Rb p. Its inverse masses along x, y and z are 1.58, 0.23 and 0.55 per electron mass.
The relaxation and the bands in r²SCAN+rVV10 took 7370 s on 16 CPU cores (AMD EPYC).
In our DFT code, on that code's own k-mesh, r²SCAN without rVV10 gives a gap of 2.56 eV and the hybrid with 28.1% exact exchange 4.15 eV. That share is 1/ε∞, with ε∞ = 3.56 from r²SCAN's linear response for S4, since this one's own ε∞ wasn't calculated. Adding the shift gives 4.10 eV.

F1-SQS, a special quasirandom structure of polymorph F1, has 45 atoms in the cell that was calculated.
Relaxed:
P1; a 8.728, b 9.507, c 10.132, α 101.5, β 105.1, γ 116.2
K 0.984 0.697 0.560
Rb 0.591 0.996 0.706
Rb 0.040 0.539 0.879
Rb 0.527 0.402 0.962
Rb 0.038 0.198 0.493
Mg 0.503 0.965 0.088
Mg 0.192 0.988 0.114
Mg 0.842 0.983 0.112
Mg 0.304 0.781 0.283
Mg 0.964 0.780 0.260
Mg 0.626 0.774 0.267
Mg 0.884 0.372 0.182
Mg 0.588 0.274 0.323
Mg 0.272 0.394 0.221
H 0.427 0.028 0.261
H 0.597 0.305 0.572
H 0.273 0.926 0.971
H 0.064 0.004 0.243
H 0.399 0.504 0.448
H 0.976 0.995 0.982
H 0.723 0.997 0.245
H 0.418 0.437 0.698
H 0.635 0.955 0.973
H 0.199 0.840 0.412
H 0.957 0.026 0.687
H 0.095 0.766 0.133
H 0.868 0.838 0.395
H 0.293 0.719 0.735
H 0.740 0.753 0.116
H 0.539 0.841 0.408
H 0.761 0.632 0.708
H 0.398 0.755 0.124
H 0.618 0.209 0.143
H 0.852 0.371 0.400
H 0.845 0.552 0.236
H 0.341 0.226 0.179
H 0.174 0.347 0.998
H 0.495 0.543 0.215
H 0.005 0.236 0.200
H 0.807 0.326 0.980
H 0.166 0.538 0.236
Au 0.361 0.585 0.714
Au 0.502 0.413 0.525
Au 0.863 0.810 0.844
Au 0.062 0.179 0.845
Rb has 5 or 7 H at 2.72–3.17 Å; K has 6 H at 2.61–2.96 Å; Mg has 4 to 6 H at 1.84–2.19 Å; Au has 2 H at 1.62–1.68 Å.
By those neighbours, the Rb polyhedra share corners with one another and form sheets; no two K share an anion; the Mg polyhedra share corners and edges with one another and form sheets; no two Au share an anion. All the bonds between cations and anions together form a three-dimensional network.
Volume 15.08 Å³/atom. Energy +25.8 meV/atom above DFT's lowest, where the learned potential had +24.8 above its own lowest of these.
On the final k-mesh, 3×3×3, the largest force is 0.035 eV/Å.
The gap is 3.24 eV, and the smallest direct one 3.31 eV.
The valence top lies at k = (0.000, 0.333, 0.000) in the calculated cell's axes, and is 60% H s, 15% Au d, 7% Au s and 6% Au p. Its inverse masses along x, y and z are 0.60, 0.11 and 0.30 per electron mass.
The conduction bottom lies at k = (0.333, 0.000, 0.333) in the calculated cell's axes, and is 32% Au p, 14% Rb s, 9% Rb d, 9% Au d and 8% K s. Its inverse masses along x, y and z are 0.15, 1.16 and 0.44 per electron mass.
The relaxation and the bands in r²SCAN+rVV10 took 11972 s on 16 CPU cores (AMD EPYC).
In our DFT code, on that code's own k-mesh, r²SCAN without rVV10 gives a gap of 3.33 eV and the hybrid with 28.1% exact exchange 4.95 eV. That share is 1/ε∞, with ε∞ = 3.56 from r²SCAN's linear response for S4, since this one's own ε∞ wasn't calculated. Adding the shift gives 4.86 eV.

S1025, an ordered state, has 45 atoms in the cell that was calculated.
Relaxed:
P1; a 8.216, b 8.721, c 10.543, α 114.1, β 93.6, γ 109.0
K 0.184 0.713 0.093
Rb 0.680 0.663 0.913
Rb 0.566 0.034 0.928
Rb 0.970 0.487 0.315
Rb 0.332 0.983 0.576
Mg 0.096 0.647 0.743
Mg 0.525 0.698 0.295
Mg 0.830 0.190 0.602
Mg 0.997 0.079 0.272
Mg 0.098 0.006 0.951
Mg 0.773 0.853 0.644
Mg 0.244 0.391 0.788
Mg 0.422 0.235 0.251
Mg 0.367 0.507 0.529
H 0.801 0.428 0.018
H 0.860 0.391 0.973
H 0.622 0.267 0.588
H 0.010 0.738 0.906
H 0.941 0.026 0.086
H 0.997 0.021 0.591
H 0.369 0.636 0.403
H 0.425 0.307 0.872
H 0.206 0.901 0.792
H 0.338 0.357 0.630
H 0.544 0.430 0.436
H 0.268 0.022 0.101
H 0.555 0.723 0.670
H 0.738 0.693 0.401
H 0.699 0.062 0.692
H 0.017 0.382 0.749
H 0.031 0.868 0.305
H 0.167 0.556 0.571
H 0.219 0.271 0.342
H 0.150 0.315 0.064
H 0.885 0.951 0.831
H 0.517 0.372 0.146
H 0.305 0.647 0.853
H 0.645 0.176 0.231
H 0.883 0.647 0.595
H 0.453 0.616 0.093
H 0.447 0.916 0.318
Au 0.735 0.451 0.575
Au 0.348 0.371 0.025
Au 0.664 0.052 0.317
Au 0.876 0.898 0.413
Rb has 8 to 11 H at 2.59–3.34 Å (uncounted ones from 3.39); K has 7 H at 2.49–2.89 Å; Mg has 3 to 6 H at 1.81–2.22 Å (uncounted ones from 2.22); Au has 2 to 4 H at 1.64–1.82 Å; H–H contacts of 0.75 Å.
By those neighbours, the Rb polyhedra share corners, edges and faces with one another and form sheets; no two K share an anion; the Mg polyhedra share corners and edges with one another and form a three-dimensional network; no two Au share an anion. All the bonds between cations and anions together form a three-dimensional network.
Volume 14.11 Å³/atom. Energy +23.8 meV/atom above DFT's lowest, where the learned potential had +22.1 above its own lowest of these.
On the final k-mesh, 3×3×3, the largest force is 0.028 eV/Å.
The gap is 2.29 eV, and direct.
The valence top lies at k = (0.333, 0.000, 0.000) in the calculated cell's axes, and is 29% H s, 26% Au p, 22% Au d, 6% Mg p and 6% Au s. Its inverse masses along x, y and z are 0.25, -0.02 and 0.31 per electron mass.
The conduction bottom lies at k = (0.333, 0.000, 0.000) in the calculated cell's axes, and is 36% Au p, 12% Au d, 10% Rb d, 10% H s and 9% Rb s. Its inverse masses along x, y and z are 0.25, 0.77 and 1.50 per electron mass.
The relaxation and the bands in r²SCAN+rVV10 took 4996 s on 16 CPU cores (AMD EPYC).
In our DFT code, on that code's own k-mesh, r²SCAN without rVV10 gives a gap of 2.27 eV and the hybrid with 28.1% exact exchange 3.69 eV. That share is 1/ε∞, with ε∞ = 3.56 from r²SCAN's linear response for S4, since this one's own ε∞ wasn't calculated. Adding the shift gives 3.70 eV.

S119, an ordered state, has 45 atoms in the cell that was calculated.
Relaxed:
P1; a 8.784, b 9.002, c 10.347, α 81.6, β 69.6, γ 70.9
K 0.766 0.542 0.081
Rb 0.395 0.534 0.787
Rb 0.949 0.994 0.145
Rb 0.053 0.178 0.691
Rb 0.551 0.999 0.881
Mg 0.252 0.166 0.314
Mg 0.237 0.507 0.346
Mg 0.239 0.848 0.347
Mg 0.791 0.305 0.485
Mg 0.788 0.637 0.505
Mg 0.785 0.969 0.513
Mg 0.512 0.237 0.418
Mg 0.512 0.574 0.418
Mg 0.516 0.905 0.421
H 0.025 0.237 0.413
H 0.011 0.569 0.407
H 0.769 0.449 0.616
H 0.007 0.294 0.116
H 0.009 0.911 0.405
H 0.761 0.790 0.630
H 0.287 0.258 0.806
H 0.158 0.832 0.739
H 0.771 0.128 0.622
H 0.498 0.764 0.298
H 0.753 0.503 0.367
H 0.526 0.383 0.533
H 0.817 0.817 0.999
H 0.754 0.837 0.381
H 0.529 0.710 0.538
H 0.506 0.094 0.294
H 0.751 0.167 0.377
H 0.523 0.049 0.543
H 0.244 0.371 0.198
H 0.496 0.436 0.296
H 0.273 0.306 0.447
H 0.196 0.708 0.222
H 0.626 0.288 0.964
H 0.270 0.646 0.452
H 0.266 0.010 0.205
H 0.523 0.685 0.940
H 0.275 0.983 0.456
Au 0.365 0.693 0.082
Au 0.149 0.277 0.963
Au 0.441 0.330 0.084
Au 0.988 0.822 0.867
Rb has 7 H at 2.76–3.41 Å (uncounted ones from 3.50); K has 6 H at 2.60–3.02 Å; Mg has 6 H at 1.77–2.16 Å; Au has 2 H at 1.62–1.68 Å.
By those neighbours, the Rb polyhedra share corners and edges with one another and form sheets; no two K share an anion; the Mg polyhedra share corners and edges with one another and form sheets; no two Au share an anion. All the bonds between cations and anions together form a three-dimensional network.
Volume 16.09 Å³/atom. Energy +11.5 meV/atom above DFT's lowest, where the learned potential had +7.4 above its own lowest of these.
On the final k-mesh, 3×3×3, the largest force is 0.026 eV/Å.
The gap is 3.31 eV, and the smallest direct one 3.34 eV.
The valence top lies at k = (0.000, 0.000, 0.333) in the calculated cell's axes, and is 45% H s, 33% Au d, 13% Au s and 3% Mg d. Its inverse masses along x, y and z are 0.80, 0.15 and 0.03 per electron mass.
The conduction bottom lies at k = (0.333, 0.333, 0.333) in the calculated cell's axes, and is 42% Au p, 16% Rb s, 9% K s, 7% Rb d and 4% H s. Its inverse masses along x, y and z are 0.81, 1.44 and 0.40 per electron mass.
The relaxation and the bands in r²SCAN+rVV10 took 9813 s on 16 CPU cores (AMD EPYC).
In our DFT code, on that code's own k-mesh, r²SCAN without rVV10 gives a gap of 3.39 eV and the hybrid with 28.1% exact exchange 5.03 eV. That share is 1/ε∞, with ε∞ = 3.56 from r²SCAN's linear response for S4, since this one's own ε∞ wasn't calculated. Adding the shift gives 4.95 eV.

S12, an ordered state, has 45 atoms in the cell that was calculated.
Its relaxation, from the learned potential's structure, with the volume in Å³/atom, the pressure in GPa, the largest force in eV/Å and the energy in meV/atom above the last step's:
14.742 +0.12 0.111 +0.24
14.449 +0.55 0.114 +0.67
14.758 -0.13 0.044 +0.04
14.760 -0.12 0.043 +0.01
14.749 -0.08 0.037 0.00
Relaxed:
P1; a 8.851, b 9.557, c 9.959, α 62.8, β 74.6, γ 62.6
K 0.863 0.539 0.092
Rb 0.441 0.814 0.289
Rb 0.163 0.196 0.458
Rb 0.842 0.995 0.265
Rb 0.439 0.510 0.116
Mg 0.511 0.973 0.857
Mg 0.841 0.973 0.862
Mg 0.173 0.968 0.873
Mg 0.825 0.778 0.693
Mg 0.157 0.768 0.706
Mg 0.490 0.772 0.701
Mg 0.170 0.373 0.779
Mg 0.520 0.377 0.727
Mg 0.822 0.367 0.825
H 0.706 0.001 0.713
H 0.505 0.453 0.514
H 0.662 0.908 0.000
H 0.042 0.997 0.719
H 0.878 0.396 0.609
H 0.985 0.929 0.000
H 0.369 0.999 0.716
H 0.172 0.731 0.277
H 0.335 0.912 0.002
H 0.012 0.818 0.563
H 0.848 0.247 0.345
H 0.961 0.745 0.849
H 0.336 0.825 0.568
H 0.802 0.712 0.275
H 0.292 0.743 0.852
H 0.673 0.819 0.563
H 0.455 0.173 0.185
H 0.628 0.738 0.853
H 0.411 0.217 0.806
H 0.218 0.377 0.578
H 0.278 0.524 0.748
H 0.726 0.216 0.821
H 0.773 0.335 0.025
H 0.581 0.524 0.765
H 0.069 0.214 0.822
H 0.121 0.312 0.006
H 0.933 0.526 0.777
Au 0.686 0.345 0.438
Au 0.836 0.561 0.444
Au 0.186 0.563 0.433
Au 0.294 0.245 0.088
Rb has 6 to 8 H at 2.71–3.23 Å; K has 8 H at 2.57–3.07 Å; Mg has 5 or 6 H at 1.83–2.07 Å; Au has 2 H at 1.63–1.66 Å.
By those neighbours, the Rb polyhedra share corners and edges with one another and form sheets; no two K share an anion; the Mg polyhedra share corners and edges with one another and form sheets; no two Au share an anion. All the bonds between cations and anions together form a three-dimensional network.

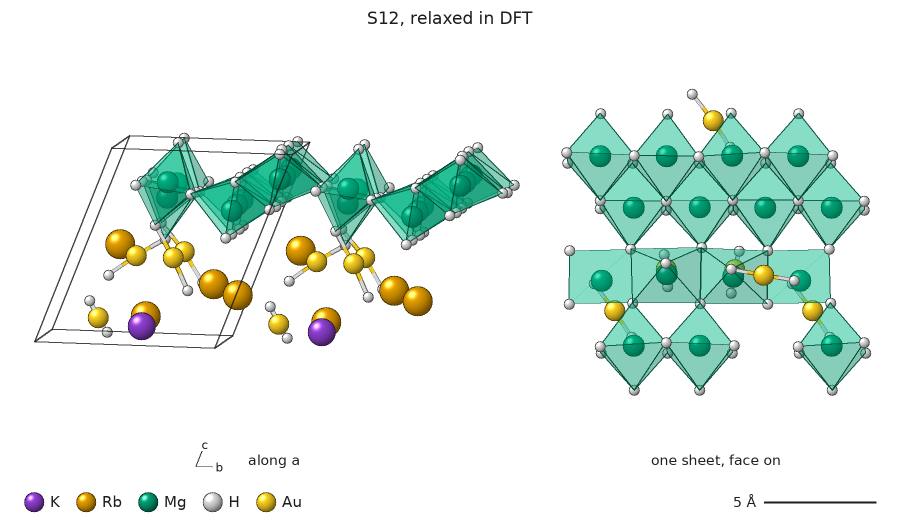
S12, relaxed in DFT, seen along a (left) and as one sheet, face on (right), with its conventional cell outlined. Polyhedra are drawn round Mg, and the bonds of Rb and K are left out.

Volume 14.75 Å³/atom. Energy +2.4 meV/atom above DFT's lowest, where the learned potential had +2.0 above its own lowest of these.
On the final k-mesh, 3×3×3, the largest force is 0.042 eV/Å.
The gap is 2.76 eV, and the smallest direct one 2.86 eV.
The valence top lies at k = (0.333, 0.000, 0.000) in the calculated cell's axes, and is 59% Au d, 20% Au s and 13% H s. Its inverse masses along x, y and z are 1.10, 0.09 and 0.20 per electron mass.
The conduction bottom lies at k = (0.000, 0.333, 0.000) in the calculated cell's axes, and is 30% Au p, 19% Rb s, 12% Rb d, 8% Au d and 6% H s. Its inverse masses along x, y and z are 0.88, 0.28 and 0.93 per electron mass.
The relaxation and the bands in r²SCAN+rVV10 took 8056 s on 16 CPU cores (Intel(R) Xeon(R) Processor).
In our DFT code, on that code's own k-mesh, r²SCAN without rVV10 gives a gap of 2.64 eV and the hybrid with 28.1% exact exchange 4.21 eV. That share is 1/ε∞, with ε∞ = 3.56 from r²SCAN's linear response for S4, since this one's own ε∞ wasn't calculated. Adding the shift gives 4.33 eV.
The density of states per eV and atom, smeared by 0.1 eV, against the energy in eV from the valence top. An orbital's share counts only what lies in the atoms' spheres. Energies with no states are left out. Columns: total, H s, Rb d, Au d.
-7.4: 0.01 0.00 0.00 0.00
-7.2: 0.13 0.03 0.00 0.03
-7.0: 0.12 0.03 0.00 0.03
-6.8: 0.19 0.04 0.00 0.06
-6.6: 0.18 0.04 0.00 0.06
-6.4: 0.19 0.04 0.00 0.06
-6.2: 0.25 0.05 0.00 0.06
-6.0: 0.05 0.01 0.00 0.01
-5.8: 0.09 0.02 0.00 0.01
-5.6: 0.11 0.02 0.00 0.01
-5.4: 0.05 0.01 0.00 0.01
-5.2: 0.11 0.02 0.00 0.01
-5.0: 0.19 0.04 0.00 0.02
-4.8: 0.08 0.02 0.00 0.00
-4.6: 0.07 0.01 0.00 0.01
-4.4: 0.08 0.02 0.00 0.01
-4.2: 0.20 0.04 0.00 0.02
-4.0: 0.18 0.04 0.00 0.02
-3.8: 0.11 0.01 0.00 0.03
-3.6: 0.41 0.04 0.00 0.19
-3.4: 0.70 0.05 0.00 0.42
-3.2: 0.83 0.06 0.00 0.53
-3.0: 0.84 0.06 0.00 0.53
-2.8: 0.66 0.07 0.00 0.35
-2.6: 0.66 0.07 0.00 0.34
-2.4: 0.58 0.07 0.00 0.27
-2.2: 0.57 0.07 0.00 0.25
-2.0: 0.43 0.08 0.00 0.12
-1.8: 0.52 0.13 0.00 0.10
-1.6: 0.46 0.12 0.00 0.07
-1.4: 0.33 0.09 0.00 0.04
-1.2: 0.42 0.12 0.00 0.05
-1.0: 0.35 0.10 0.00 0.03
-0.8: 0.09 0.03 0.00 0.01
-0.6: 0.01 0.00 0.00 0.00
-0.4: 0.06 0.01 0.00 0.02
-0.2: 0.04 0.00 0.00 0.01
0.0: 0.11 0.01 0.00 0.04
0.2: 0.01 0.00 0.00 0.00
2.6: 0.01 0.00 0.00 0.00
2.8: 0.15 0.00 0.00 0.00
3.0: 0.19 0.00 0.01 0.00
3.2: 0.18 0.00 0.01 0.00
3.4: 0.16 0.00 0.00 0.00
3.6: 0.18 0.00 0.01 0.01
3.8: 0.18 0.01 0.01 0.01
4.0: 0.27 0.01 0.01 0.01
4.2: 0.25 0.01 0.01 0.01
4.4: 0.29 0.01 0.01 0.01
4.6: 0.33 0.01 0.02 0.01
4.8: 0.34 0.01 0.02 0.01
5.0: 0.28 0.01 0.01 0.01
5.2: 0.33 0.01 0.02 0.01
5.4: 0.32 0.01 0.02 0.01
5.6: 0.37 0.01 0.02 0.01
5.8: 0.36 0.01 0.02 0.01
6.0: 0.33 0.01 0.03 0.01
6.2: 0.35 0.01 0.03 0.01
6.4: 0.38 0.02 0.03 0.01
6.6: 0.36 0.01 0.03 0.01
6.8: 0.35 0.01 0.03 0.01
7.0: 0.35 0.01 0.04 0.01
7.2: 0.34 0.01 0.04 0.01
7.4: 0.39 0.01 0.04 0.01
7.6: 0.39 0.02 0.05 0.01
7.8: 0.38 0.01 0.05 0.01
8.0: 0.40 0.02 0.06 0.01
8.2: 0.42 0.02 0.06 0.01
8.4: 0.39 0.02 0.06 0.01
8.6: 0.46 0.02 0.07 0.01
8.8: 0.44 0.02 0.07 0.01
9.0: 0.44 0.02 0.08 0.01
9.2: 0.42 0.02 0.07 0.01

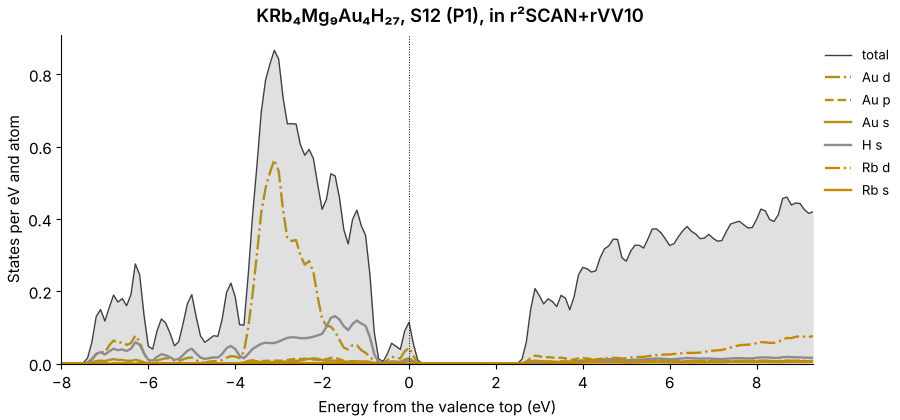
Density of states of S12, smeared by 0.1 eV. The gap on the k-mesh is 2.76 eV. The valence top has most weight on Au d, and the conduction bottom on Au p. No bands along a path were calculated for this cell of 45 atoms.

S142, an ordered state, has 45 atoms in the cell that was calculated.
Relaxed:
P1; a 8.821, b 9.012, c 10.304, α 83.3, β 67.8, γ 71.5
K 0.780 0.513 0.077
Rb 0.388 0.507 0.796
Rb 0.966 0.960 0.131
Rb 0.025 0.209 0.700
Rb 0.567 0.982 0.890
Mg 0.254 0.158 0.314
Mg 0.235 0.500 0.349
Mg 0.237 0.842 0.348
Mg 0.788 0.307 0.480
Mg 0.779 0.640 0.507
Mg 0.777 0.974 0.509
Mg 0.513 0.234 0.413
Mg 0.508 0.573 0.419
Mg 0.511 0.903 0.423
H 0.024 0.237 0.413
H 0.008 0.567 0.407
H 0.755 0.456 0.615
H 0.021 0.567 0.826
H 0.006 0.908 0.401
H 0.749 0.801 0.629
H 0.306 0.213 0.811
H 0.936 0.946 0.862
H 0.759 0.138 0.619
H 0.497 0.430 0.294
H 0.751 0.502 0.364
H 0.521 0.383 0.530
H 0.499 0.757 0.298
H 0.752 0.831 0.377
H 0.516 0.713 0.544
H 0.508 0.084 0.291
H 0.754 0.163 0.367
H 0.519 0.053 0.539
H 0.255 0.358 0.195
H 0.008 0.266 0.126
H 0.271 0.303 0.448
H 0.208 0.694 0.222
H 0.650 0.277 0.964
H 0.264 0.646 0.456
H 0.276 0.996 0.204
H 0.544 0.667 0.932
H 0.267 0.982 0.462
Au 0.383 0.678 0.078
Au 0.159 0.241 0.969
Au 0.459 0.319 0.084
Au 0.979 0.756 0.843
Rb has 6 to 8 H at 2.75–3.31 Å; K has 6 H at 2.63–3.10 Å; Mg has 6 H at 1.77–2.16 Å; Au has 2 H at 1.62–1.67 Å.
By those neighbours, the Rb polyhedra share corners and faces with one another and form sheets; no two K share an anion; the Mg polyhedra share corners and edges with one another and form sheets; no two Au share an anion. All the bonds between cations and anions together form a three-dimensional network.
Volume 15.97 Å³/atom. Energy +11.6 meV/atom above DFT's lowest, where the learned potential had +8.1 above its own lowest of these.
On the final k-mesh, 3×3×3, the largest force is 0.028 eV/Å.
The gap is 3.45 eV, and the smallest direct one 3.47 eV.
The valence top lies at k = (0.000, 0.000, 0.333) in the calculated cell's axes, and is 40% H s, 35% Au d and 15% Au s. Its inverse masses along x, y and z are 0.51, 0.18 and 0.07 per electron mass.
The conduction bottom lies at k = (0.000, 0.333, 0.333) in the calculated cell's axes, and is 40% Au p, 16% Rb s, 7% K s, 7% Rb d and 6% H s. Its inverse masses along x, y and z are 0.64, 0.49 and 0.41 per electron mass.
The relaxation and the bands in r²SCAN+rVV10 took 12287 s on 16 CPU cores (Intel(R) Xeon(R) Processor).
In our DFT code, on that code's own k-mesh, r²SCAN without rVV10 gives a gap of 3.44 eV and the hybrid with 28.1% exact exchange 5.08 eV. That share is 1/ε∞, with ε∞ = 3.56 from r²SCAN's linear response for S4, since this one's own ε∞ wasn't calculated. Adding the shift gives 5.09 eV.

S15, an ordered state, has 45 atoms in the cell that was calculated.
Relaxed:
P1; a 8.767, b 9.585, c 9.658, α 107.6, β 117.0, γ 91.8
K 0.295 0.536 0.578
Rb 0.829 0.614 0.662
Rb 0.111 0.718 0.218
Rb 0.499 0.907 0.985
Rb 0.652 0.716 0.294
Mg 0.546 0.148 0.406
Mg 0.881 0.148 0.408
Mg 0.205 0.134 0.392
Mg 0.613 0.306 0.195
Mg 0.940 0.295 0.186
Mg 0.276 0.297 0.188
Mg 0.577 0.218 0.789
Mg 0.926 0.287 0.816
Mg 0.237 0.212 0.789
H 0.731 0.300 0.429
H 0.988 0.486 0.879
H 0.682 0.015 0.353
H 0.059 0.287 0.418
H 0.236 0.410 0.767
H 0.017 0.005 0.365
H 0.387 0.290 0.420
H 0.759 0.733 0.062
H 0.359 0.007 0.367
H 0.801 0.438 0.230
H 0.023 0.695 0.472
H 0.762 0.158 0.176
H 0.137 0.431 0.237
H 0.294 0.729 0.051
H 0.094 0.149 0.168
H 0.471 0.438 0.236
H 0.458 0.702 0.471
H 0.436 0.158 0.177
H 0.681 0.199 0.646
H 0.565 0.413 0.755
H 0.824 0.259 0.949
H 0.989 0.189 0.645
H 0.216 0.008 0.790
H 0.154 0.250 0.950
H 0.330 0.184 0.637
H 0.593 0.014 0.790
H 0.487 0.240 0.945
Au 0.255 0.564 0.914
Au 0.663 0.570 0.916
Au 0.518 0.862 0.622
Au 0.120 0.855 0.622
Rb has 2 to 8 H at 2.61–3.02 Å; K has 7 H at 2.63–2.83 Å; Mg has 5 or 6 H at 1.81–2.04 Å; Au has 2 H at 1.62–1.65 Å.
By those neighbours, the Rb polyhedra share corners, edges and faces with one another and form chains; no two K share an anion; the Mg polyhedra share corners and edges with one another and form sheets; no two Au share an anion. All the bonds between cations and anions together form a three-dimensional network.
Volume 15.01 Å³/atom. Energy +3.9 meV/atom above DFT's lowest, where the learned potential had +2.4 above its own lowest of these.
On the final k-mesh, 3×3×3, the largest force is 0.027 eV/Å.
The gap is 2.49 eV, and the smallest direct one 2.79 eV.
The valence top lies at k = (0.333, 0.000, 0.000) in the calculated cell's axes, and is 50% Au d, 25% H s and 11% Au s. Its inverse masses along x, y and z are 1.54, 0.17 and 0.07 per electron mass.
The conduction bottom lies at k = (0.000, 0.333, 0.000) in the calculated cell's axes, and is 36% Au p, 20% Rb s, 12% K s, 8% Rb d and 4% H s. Its inverse masses along x, y and z are 1.31, -0.14 and -0.05 per electron mass.
The relaxation and the bands in r²SCAN+rVV10 took 6500 s on 16 CPU cores (Intel(R) Xeon(R) Processor).
In our DFT code, on that code's own k-mesh, r²SCAN without rVV10 gives a gap of 2.34 eV and the hybrid with 28.1% exact exchange 3.95 eV. That share is 1/ε∞, with ε∞ = 3.56 from r²SCAN's linear response for S4, since this one's own ε∞ wasn't calculated. Adding the shift gives 4.10 eV.

S16, an ordered state, has 45 atoms in the cell that was calculated.
Its relaxation, from the learned potential's structure, with the volume in Å³/atom, the pressure in GPa, the largest force in eV/Å and the energy in meV/atom above the last step's:
14.664 +0.11 0.139 +0.46
14.408 +0.41 0.139 +0.57
14.624 -0.20 0.176 +0.24
14.521 -0.12 0.089 +0.08
14.545 -0.01 0.028 0.00
Relaxed:
P1; a 8.781, b 9.089, c 9.515, α 102.3, β 117.0, γ 91.4
K 0.708 0.482 0.404
Rb 0.244 0.389 0.491
Rb 0.865 0.272 0.750
Rb 0.486 0.147 0.957
Rb 0.041 0.067 0.100
Mg 0.121 0.876 0.579
Mg 0.454 0.870 0.579
Mg 0.788 0.867 0.579
Mg 0.399 0.710 0.812
Mg 0.728 0.704 0.805
Mg 0.065 0.703 0.804
Mg 0.766 0.767 0.190
Mg 0.091 0.702 0.200
Mg 0.421 0.783 0.196
H 0.281 0.720 0.574
H 0.071 0.470 0.168
H 0.308 0.012 0.609
H 0.616 0.717 0.575
H 0.411 0.579 0.245
H 0.635 0.000 0.596
H 0.952 0.720 0.574
H 0.801 0.267 0.015
H 0.968 0.006 0.608
H 0.544 0.570 0.779
H 0.544 0.287 0.483
H 0.570 0.860 0.812
H 0.874 0.569 0.766
H 0.198 0.258 0.979
H 0.903 0.854 0.809
H 0.215 0.568 0.775
H 0.936 0.287 0.488
H 0.237 0.859 0.814
H 0.013 0.830 0.342
H 0.688 0.526 0.130
H 0.866 0.768 0.042
H 0.320 0.811 0.342
H 0.406 0.993 0.167
H 0.170 0.745 0.046
H 0.668 0.787 0.341
H 0.746 0.987 0.178
H 0.515 0.754 0.046
Au 0.296 0.421 0.109
Au 0.861 0.459 0.127
Au 0.841 0.134 0.340
Au 0.484 0.136 0.332
Rb has 6 or 7 H at 2.67–3.19 Å; K has 8 H at 2.64–2.97 Å; Mg has 5 or 6 H at 1.87–2.15 Å; Au has 2 or 3 H at 1.63–1.76 Å.
By those neighbours, the Rb polyhedra share corners and edges with one another and form chains; no two K share an anion; the Mg polyhedra share corners and edges with one another and form sheets; no two Au share an anion. All the bonds between cations and anions together form a three-dimensional network.

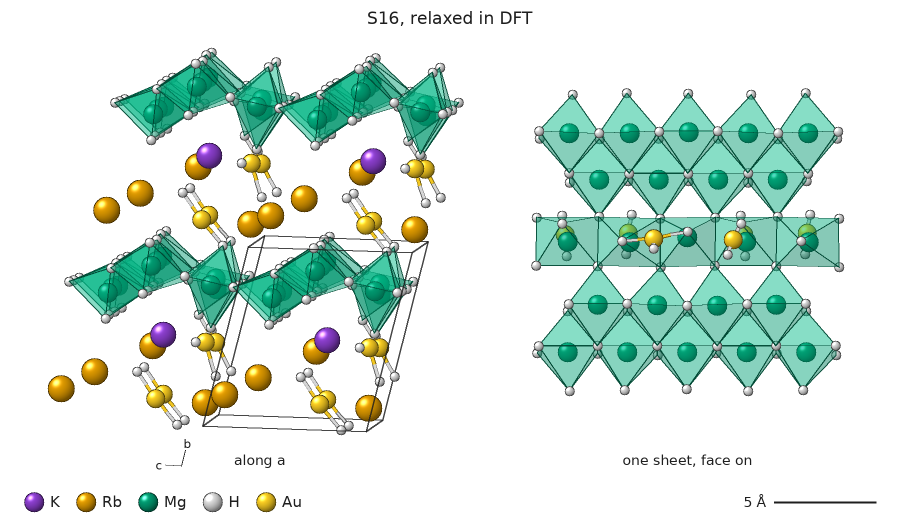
S16, relaxed in DFT, seen along a (left) and as one sheet, face on (right), with its conventional cell outlined. Polyhedra are drawn round Mg, and the bonds of Rb and K are left out.

Volume 14.54 Å³/atom. Energy +2.6 meV/atom above DFT's lowest, where the learned potential had +2.4 above its own lowest of these.
On the final k-mesh, 3×3×3, the largest force is 0.032 eV/Å.
The gap is 2.39 eV, and the smallest direct one 2.43 eV.
The valence top lies at k = (-0.333, 0.000, 0.333) in the calculated cell's axes, and is 35% Au d, 31% H s, 17% Au p, 3% Au s and 3% Mg p. Its inverse masses along x, y and z are 0.09, 0.51 and 0.05 per electron mass.
The conduction bottom lies at k = (0.000, 0.000, 0.000) in the calculated cell's axes, and is 40% Au p, 25% Rb s, 7% H s, 6% Rb d and 4% Au d. Its inverse masses along x, y and z are 2.10, 0.44 and 0.46 per electron mass.
The relaxation and the bands in r²SCAN+rVV10 took 6779 s on 16 CPU cores (Intel(R) Xeon(R) Processor).
In our DFT code, on that code's own k-mesh, r²SCAN without rVV10 gives a gap of 2.41 eV and the hybrid with 28.1% exact exchange 3.98 eV. That share is 1/ε∞, with ε∞ = 3.56 from r²SCAN's linear response for S4, since this one's own ε∞ wasn't calculated. Adding the shift gives 3.97 eV.
The density of states per eV and atom, smeared by 0.1 eV, against the energy in eV from the valence top. An orbital's share counts only what lies in the atoms' spheres. Energies with no states are left out. Columns: total, H s, Rb d, Au d.
-7.6: 0.03 0.01 0.00 0.00
-7.4: 0.13 0.03 0.00 0.02
-7.2: 0.08 0.02 0.00 0.02
-7.0: 0.18 0.04 0.00 0.05
-6.8: 0.26 0.06 0.00 0.09
-6.6: 0.27 0.06 0.00 0.09
-6.4: 0.14 0.03 0.00 0.02
-6.2: 0.03 0.01 0.00 0.00
-6.0: 0.12 0.02 0.00 0.01
-5.8: 0.10 0.02 0.00 0.02
-5.6: 0.08 0.02 0.00 0.01
-5.4: 0.21 0.04 0.00 0.04
-5.2: 0.10 0.02 0.00 0.02
-5.0: 0.18 0.03 0.00 0.04
-4.8: 0.21 0.04 0.00 0.07
-4.6: 0.14 0.03 0.00 0.04
-4.4: 0.21 0.04 0.00 0.03
-4.2: 0.21 0.05 0.00 0.03
-4.0: 0.09 0.02 0.00 0.01
-3.8: 0.22 0.04 0.00 0.05
-3.6: 0.62 0.05 0.00 0.33
-3.4: 0.78 0.05 0.00 0.52
-3.2: 1.01 0.06 0.00 0.68
-3.0: 0.80 0.07 0.00 0.48
-2.8: 0.58 0.06 0.00 0.31
-2.6: 0.53 0.07 0.00 0.25
-2.4: 0.49 0.08 0.00 0.18
-2.2: 0.43 0.10 0.00 0.08
-2.0: 0.44 0.12 0.00 0.06
-1.8: 0.36 0.10 0.00 0.04
-1.6: 0.38 0.10 0.00 0.05
-1.4: 0.36 0.09 0.00 0.05
-1.2: 0.14 0.03 0.00 0.03
-1.0: 0.14 0.03 0.00 0.03
-0.8: 0.17 0.03 0.00 0.04
-0.6: 0.02 0.00 0.00 0.00
-0.2: 0.07 0.01 0.00 0.01
0.0: 0.14 0.02 0.00 0.03
0.2: 0.01 0.00 0.00 0.00
2.4: 0.04 0.00 0.00 0.00
2.6: 0.10 0.00 0.00 0.00
2.8: 0.17 0.00 0.00 0.00
3.0: 0.19 0.00 0.01 0.00
3.2: 0.14 0.00 0.00 0.00
3.4: 0.18 0.00 0.01 0.01
3.6: 0.26 0.01 0.01 0.01
3.8: 0.25 0.01 0.01 0.01
4.0: 0.20 0.01 0.01 0.01
4.2: 0.28 0.01 0.01 0.01
4.4: 0.34 0.01 0.02 0.01
4.6: 0.31 0.01 0.01 0.01
4.8: 0.35 0.01 0.01 0.01
5.0: 0.34 0.01 0.02 0.01
5.2: 0.31 0.01 0.02 0.01
5.4: 0.34 0.01 0.02 0.01
5.6: 0.32 0.01 0.02 0.01
5.8: 0.34 0.01 0.02 0.01
6.0: 0.33 0.01 0.03 0.01
6.2: 0.36 0.02 0.03 0.01
6.4: 0.34 0.01 0.03 0.01
6.6: 0.36 0.01 0.03 0.01
6.8: 0.40 0.02 0.04 0.01
7.0: 0.34 0.01 0.04 0.01
7.2: 0.37 0.01 0.05 0.01
7.4: 0.37 0.01 0.05 0.01
7.6: 0.35 0.01 0.05 0.01
7.8: 0.42 0.02 0.06 0.01
8.0: 0.39 0.02 0.06 0.01
8.2: 0.43 0.02 0.07 0.01
8.4: 0.47 0.02 0.08 0.01
8.6: 0.43 0.02 0.08 0.01
8.8: 0.43 0.02 0.08 0.01
9.0: 0.48 0.02 0.09 0.01

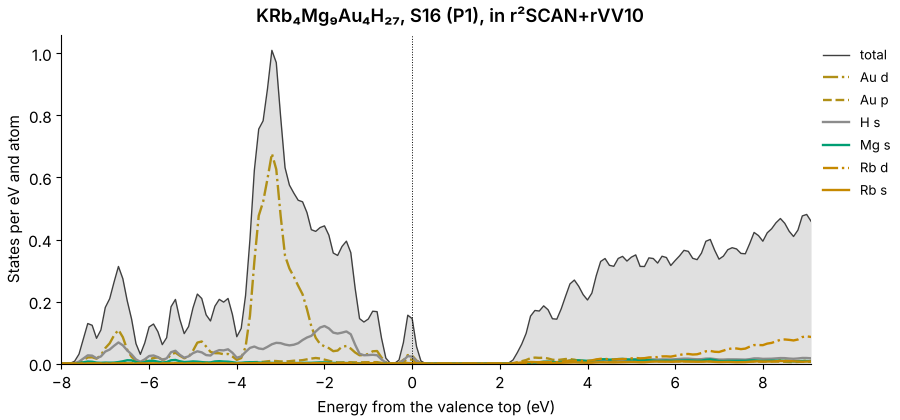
Density of states of S16, smeared by 0.1 eV. The gap on the k-mesh is 2.39 eV. The valence top has most weight on Au d, and the conduction bottom on Au p. No bands along a path were calculated for this cell of 45 atoms.

S2, an ordered state of polymorph S5, has 45 atoms in the cell that was calculated.
Its relaxation, from the learned potential's structure, with the volume in Å³/atom, the pressure in GPa, the largest force in eV/Å and the energy in meV/atom above the last step's:
14.832 +0.10 0.096 +0.20
14.537 +0.63 0.098 +0.69
14.823 +0.01 0.015 0.00
Relaxed:
P1; a 8.759, b 9.425, c 9.620, α 71.9, β 62.9, γ 88.0
K 0.502 0.111 0.582
Rb 0.061 0.153 0.466
Rb 0.875 0.303 0.828
Rb 0.706 0.481 0.176
Rb 0.346 0.316 0.896
Mg 0.468 0.876 0.993
Mg 0.134 0.876 0.992
Mg 0.804 0.885 0.985
Mg 0.414 0.718 0.779
Mg 0.085 0.727 0.768
Mg 0.751 0.727 0.767
Mg 0.437 0.796 0.384
Mg 0.110 0.703 0.393
Mg 0.782 0.791 0.382
H 0.301 0.730 0.004
H 0.110 0.496 0.459
H 0.320 0.013 0.945
H 0.966 0.736 0.998
H 0.810 0.588 0.367
H 0.978 0.015 0.963
H 0.640 0.738 0.995
H 0.218 0.258 0.638
H 0.644 0.017 0.961
H 0.236 0.590 0.805
H 0.979 0.293 0.070
H 0.254 0.872 0.756
H 0.898 0.593 0.817
H 0.700 0.258 0.656
H 0.921 0.880 0.749
H 0.573 0.585 0.806
H 0.539 0.303 0.072
H 0.585 0.871 0.756
H 0.340 0.817 0.233
H 0.441 0.587 0.395
H 0.190 0.769 0.530
H 0.029 0.813 0.234
H 0.777 0.996 0.396
H 0.880 0.755 0.532
H 0.684 0.816 0.231
H 0.421 0.001 0.396
H 0.536 0.775 0.534
Au 0.752 0.425 0.519
Au 0.302 0.431 0.514
Au 0.490 0.147 0.224
Au 0.878 0.139 0.224
Rb has 6 to 8 H at 2.71–3.35 Å (uncounted ones from 3.34); K has 7 H at 2.66–2.93 Å; Mg has 5 or 6 H at 1.85–2.05 Å; Au has 2 H at 1.62–1.67 Å.
By those neighbours, the Rb polyhedra share corners, edges and faces with one another and form chains; no two K share an anion; the Mg polyhedra share corners and edges with one another and form sheets; no two Au share an anion. All the bonds between cations and anions together form a three-dimensional network.

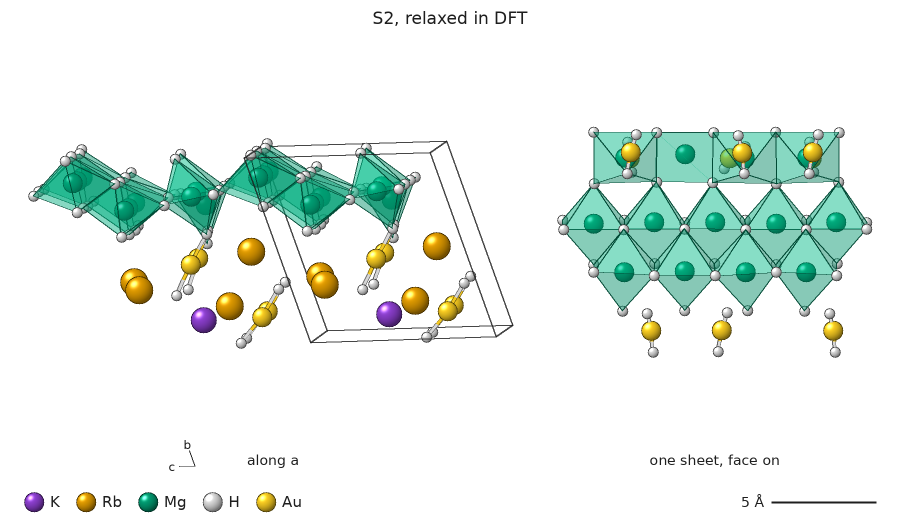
S2, relaxed in DFT, seen along a (left) and as one sheet, face on (right), with its conventional cell outlined. Polyhedra are drawn round Mg, and the bonds of Rb and K are left out.

Volume 14.82 Å³/atom. Energy +1.6 meV/atom above DFT's lowest, where the learned potential had +0.4 above its own lowest of these.
On the final k-mesh, 3×3×3, the largest force is 0.028 eV/Å.
The gap is 2.25 eV, and the smallest direct one 2.58 eV.
The valence top lies at k = (-0.333, 0.000, 0.333) in the calculated cell's axes, and is 52% Au d, 22% H s, 9% Au s, 6% Au p and 3% Mg s. Its inverse masses along x, y and z are 1.38, 0.15 and 0.06 per electron mass.
The conduction bottom lies at k = (0.000, 0.000, 0.333) in the calculated cell's axes, and is 44% Au p, 23% Rb s, 7% Rb d, 6% H s and 6% Rb p. Its inverse masses along x, y and z are 2.61, 0.12 and 0.10 per electron mass.
The relaxation and the bands in r²SCAN+rVV10 took 6578 s on 16 CPU cores (Intel(R) Xeon(R) Processor).
In our DFT code, on that code's own k-mesh, r²SCAN without rVV10 gives a gap of 2.14 eV and the hybrid with 28.1% exact exchange 3.72 eV. That share is 1/ε∞, with ε∞ = 3.56 from r²SCAN's linear response for S4, since this one's own ε∞ wasn't calculated. Adding the shift gives 3.83 eV.
The density of states per eV and atom, smeared by 0.1 eV, against the energy in eV from the valence top. An orbital's share counts only what lies in the atoms' spheres. Energies with no states are left out. Columns: total, H s, Rb d, Au d.
-7.6: 0.03 0.01 0.00 0.01
-7.4: 0.15 0.03 0.00 0.03
-7.2: 0.09 0.02 0.00 0.02
-7.0: 0.26 0.06 0.00 0.09
-6.8: 0.21 0.05 0.00 0.07
-6.6: 0.21 0.05 0.00 0.05
-6.4: 0.15 0.03 0.00 0.02
-6.2: 0.03 0.01 0.00 0.00
-6.0: 0.11 0.02 0.00 0.01
-5.8: 0.10 0.02 0.00 0.02
-5.6: 0.05 0.01 0.00 0.01
-5.4: 0.14 0.03 0.00 0.01
-5.2: 0.16 0.03 0.00 0.01
-5.0: 0.08 0.02 0.00 0.00
-4.8: 0.08 0.02 0.00 0.01
-4.6: 0.13 0.03 0.00 0.01
-4.4: 0.19 0.04 0.00 0.02
-4.2: 0.25 0.05 0.00 0.04
-4.0: 0.16 0.03 0.00 0.03
-3.8: 0.40 0.05 0.00 0.17
-3.6: 0.76 0.06 0.00 0.45
-3.4: 0.76 0.06 0.00 0.47
-3.2: 0.85 0.06 0.00 0.56
-3.0: 0.76 0.06 0.00 0.47
-2.8: 0.81 0.07 0.00 0.50
-2.6: 0.58 0.08 0.00 0.25
-2.4: 0.44 0.09 0.00 0.11
-2.2: 0.40 0.09 0.00 0.07
-2.0: 0.50 0.12 0.00 0.07
-1.8: 0.52 0.13 0.00 0.07
-1.6: 0.40 0.11 0.00 0.04
-1.4: 0.23 0.07 0.00 0.01
-1.2: 0.17 0.05 0.00 0.02
-1.0: 0.06 0.02 0.00 0.01
-0.6: 0.02 0.00 0.00 0.00
-0.4: 0.05 0.01 0.00 0.01
-0.2: 0.03 0.00 0.00 0.01
0.0: 0.12 0.01 0.00 0.03
0.2: 0.01 0.00 0.00 0.00
2.2: 0.05 0.00 0.00 0.00
2.4: 0.05 0.00 0.00 0.00
2.6: 0.16 0.00 0.00 0.00
2.8: 0.14 0.00 0.00 0.00
3.0: 0.10 0.00 0.00 0.00
3.2: 0.12 0.00 0.00 0.00
3.4: 0.18 0.00 0.01 0.01
3.6: 0.26 0.01 0.01 0.01
3.8: 0.26 0.01 0.01 0.01
4.0: 0.24 0.01 0.01 0.01
4.2: 0.34 0.01 0.01 0.01
4.4: 0.33 0.01 0.01 0.01
4.6: 0.34 0.01 0.01 0.01
4.8: 0.38 0.01 0.02 0.01
5.0: 0.35 0.01 0.02 0.01
5.2: 0.35 0.01 0.02 0.01
5.4: 0.31 0.01 0.02 0.01
5.6: 0.33 0.01 0.02 0.01
5.8: 0.34 0.01 0.02 0.01
6.0: 0.38 0.01 0.03 0.01
6.2: 0.36 0.01 0.03 0.01
6.4: 0.37 0.01 0.04 0.01
6.6: 0.42 0.02 0.04 0.01
6.8: 0.38 0.02 0.04 0.01
7.0: 0.36 0.01 0.04 0.01
7.2: 0.32 0.01 0.04 0.01
7.4: 0.34 0.01 0.04 0.01
7.6: 0.43 0.02 0.06 0.01
7.8: 0.45 0.02 0.06 0.01
8.0: 0.36 0.01 0.05 0.01
8.2: 0.41 0.02 0.06 0.01
8.4: 0.46 0.02 0.07 0.01
8.6: 0.45 0.02 0.07 0.01
8.8: 0.45 0.02 0.08 0.01

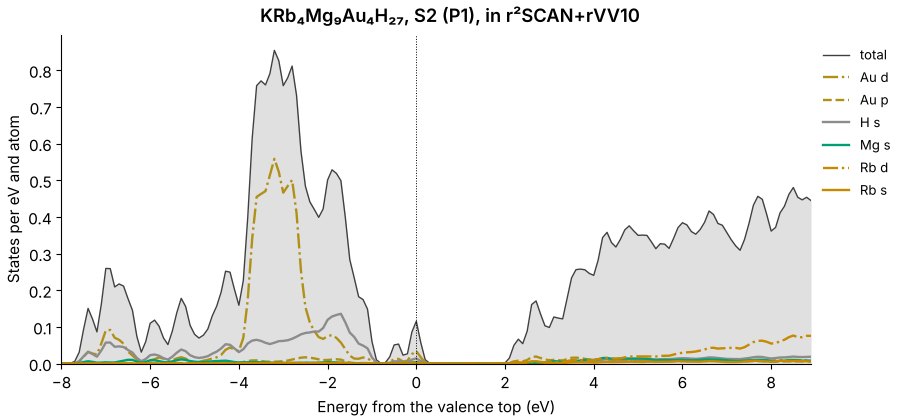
Density of states of S2, smeared by 0.1 eV. The gap on the k-mesh is 2.25 eV. The valence top has most weight on Au d, and the conduction bottom on Au p. No bands along a path were calculated for this cell of 45 atoms.

S360, an ordered state of polymorph S395, has 45 atoms in the cell that was calculated.
Relaxed:
P1; a 8.768, b 8.789, c 9.385, α 70.4, β 72.8, γ 79.5
K 0.966 0.502 0.623
Rb 0.227 0.207 0.979
Rb 0.720 0.761 0.056
Rb 0.493 0.608 0.590
Rb 0.101 0.028 0.579
Mg 0.390 0.450 0.302
Mg 0.650 0.927 0.648
Mg 0.866 0.881 0.347
Mg 0.356 0.686 0.972
Mg 0.511 0.072 0.253
Mg 0.244 0.807 0.262
Mg 0.565 0.377 0.994
Mg 0.705 0.190 0.781
Mg 0.799 0.276 0.385
H 0.425 0.285 0.200
H 0.523 0.549 0.087
H 0.732 0.244 0.184
H 0.274 0.326 0.522
H 0.756 0.766 0.553
H 0.825 0.049 0.451
H 0.526 0.770 0.802
H 0.900 0.666 0.281
H 0.756 0.976 0.769
H 0.059 0.306 0.255
H 0.320 0.983 0.291
H 0.554 0.138 0.002
H 0.467 0.042 0.499
H 0.388 0.646 0.344
H 0.215 0.582 0.201
H 0.923 0.143 0.866
H 0.988 0.995 0.146
H 0.986 0.496 0.901
H 0.376 0.486 0.925
H 0.662 0.899 0.294
H 0.671 0.409 0.785
H 0.838 0.272 0.577
H 0.061 0.797 0.420
H 0.483 0.250 0.715
H 0.191 0.798 0.847
H 0.583 0.369 0.393
H 0.334 0.860 0.051
Au 0.844 0.165 0.044
Au 0.094 0.640 0.877
Au 0.009 0.496 0.255
Au 0.455 0.201 0.567
Rb has 4 to 10 H at 2.63–3.27 Å (uncounted ones from 3.26); K has 6 H at 2.66–2.92 Å; Mg has 4 to 6 H at 1.83–2.24 Å (uncounted ones from 2.26); Au has 2 to 4 H at 1.63–2.00 Å.
By those neighbours, the Rb polyhedra share corners and edges with one another and form isolated groups; no two K share an anion; the Mg polyhedra share corners and edges with one another and form a three-dimensional network; no two Au share an anion. All the bonds between cations and anions together form a three-dimensional network.
Volume 14.40 Å³/atom. Energy +12.4 meV/atom above DFT's lowest, where the learned potential had +12.7 above its own lowest of these.
On the final k-mesh, 3×3×3, the largest force is 0.024 eV/Å.
The gap is 2.59 eV, and the smallest direct one 2.68 eV.
The valence top lies at k = (0.333, 0.000, 0.000) in the calculated cell's axes, and is 41% H s, 34% Au d, 9% Au p and 6% Au s. Its inverse masses along x, y and z are 0.08, 0.47 and 0.11 per electron mass.
The conduction bottom lies at k = (0.333, 0.333, 0.333) in the calculated cell's axes, and is 44% Au p, 9% Rb s, 8% Rb d, 6% Mg s and 5% H s. Its inverse masses along x, y and z are 0.43, 0.47 and 0.68 per electron mass.
The relaxation and the bands in r²SCAN+rVV10 took 5986 s on 16 CPU cores (AMD EPYC).
In our DFT code, on that code's own k-mesh, r²SCAN without rVV10 gives a gap of 2.57 eV and the hybrid with 28.1% exact exchange 4.16 eV. That share is 1/ε∞, with ε∞ = 3.56 from r²SCAN's linear response for S4, since this one's own ε∞ wasn't calculated. Adding the shift gives 4.17 eV.

S395, an ordered state, has 45 atoms in the cell that was calculated.
Relaxed:
P1; a 8.735, b 8.868, c 9.325, α 72.6, β 71.2, γ 80.1
K 0.409 0.519 0.414
Rb 0.802 0.787 0.036
Rb 0.245 0.295 0.964
Rb 0.978 0.918 0.432
Rb 0.501 0.048 0.388
Mg 0.557 0.633 0.710
Mg 0.075 0.371 0.371
Mg 0.123 0.155 0.674
Mg 0.320 0.659 0.042
Mg 0.934 0.509 0.752
Mg 0.201 0.770 0.745
Mg 0.632 0.455 0.018
Mg 0.820 0.310 0.232
Mg 0.734 0.217 0.630
H 0.722 0.597 0.814
H 0.456 0.498 0.922
H 0.000 0.038 0.876
H 0.686 0.743 0.480
H 0.239 0.272 0.469
H 0.104 0.354 0.731
H 0.235 0.491 0.212
H 0.196 0.963 0.604
H 0.034 0.255 0.251
H 0.022 0.698 0.719
H 0.870 0.461 0.011
H 0.520 0.640 0.090
H 0.838 0.519 0.283
H 0.366 0.642 0.647
H 0.426 0.803 0.807
H 0.852 0.099 0.152
H 0.149 0.682 0.956
H 0.509 0.031 0.093
H 0.704 0.958 0.752
H 0.336 0.112 0.748
H 0.600 0.356 0.230
H 0.740 0.179 0.436
H 0.959 0.197 0.564
H 0.974 0.544 0.511
H 0.207 0.815 0.174
H 0.749 0.289 0.833
H 0.636 0.437 0.608
Au 0.834 0.175 0.969
Au 0.364 0.918 0.131
Au 0.511 0.008 0.762
Au 0.793 0.559 0.461
Rb has 4 to 10 H at 2.66–3.32 Å (uncounted ones from 3.24); K has 6 H at 2.58–2.96 Å; Mg has 4 to 6 H at 1.82–2.22 Å (uncounted ones from 2.22); Au has 2 to 4 H at 1.63–1.96 Å.
By those neighbours, the Rb polyhedra share corners, edges and faces with one another and form sheets; no two K share an anion; the Mg polyhedra share corners and edges with one another and form a three-dimensional network; no two Au share an anion. All the bonds between cations and anions together form a three-dimensional network.
Volume 14.45 Å³/atom. Energy +13.5 meV/atom above DFT's lowest, where the learned potential had +13.2 above its own lowest of these.
On the final k-mesh, 3×3×3, the largest force is 0.028 eV/Å.
The gap is 2.53 eV, and the smallest direct one 2.60 eV.
The valence top lies at k = (0.333, 0.000, 0.000) in the calculated cell's axes, and is 41% H s, 35% Au d, 11% Au p and 4% Au s. Its inverse masses along x, y and z are 0.08, 0.18 and 0.52 per electron mass.
The conduction bottom lies at k = (0.333, 0.333, 0.333) in the calculated cell's axes, and is 42% Au p, 10% Rb d, 8% K s, 7% Mg s and 7% Rb s. Its inverse masses along x, y and z are 0.35, 0.38 and 0.47 per electron mass.
The relaxation and the bands in r²SCAN+rVV10 took 6378 s on 16 CPU cores (AMD EPYC).
In our DFT code, on that code's own k-mesh, r²SCAN without rVV10 gives a gap of 2.54 eV and the hybrid with 28.1% exact exchange 4.13 eV. That share is 1/ε∞, with ε∞ = 3.56 from r²SCAN's linear response for S4, since this one's own ε∞ wasn't calculated. Adding the shift gives 4.12 eV.

S4, an ordered state, has 45 atoms in the cell that was calculated.
Its relaxation, from the learned potential's structure, with the volume in Å³/atom, the pressure in GPa, the largest force in eV/Å and the energy in meV/atom above the last step's:
14.748 +0.27 0.093 +0.46
15.041 -0.36 0.092 +1.01
14.747 -0.17 0.023 +0.08
14.641 -0.13 0.039 +0.01
14.594 +0.14 0.028 +0.01
14.627 +0.10 0.019 0.00
Relaxed:
P1; a 8.728, b 9.212, c 9.560, α 96.9, β 116.6, γ 100.4
K 0.843 0.072 0.455
Rb 0.521 0.498 0.729
Rb 0.267 0.158 0.328
Rb 0.683 0.269 0.100
Rb 0.101 0.404 0.881
Mg 0.574 0.844 0.019
Mg 0.905 0.839 0.017
Mg 0.242 0.843 0.018
Mg 0.826 0.686 0.254
Mg 0.162 0.683 0.255
Mg 0.489 0.672 0.251
Mg 0.207 0.786 0.629
Mg 0.582 0.861 0.638
Mg 0.862 0.753 0.642
H 0.711 0.695 0.023
H 0.464 0.821 0.780
H 0.783 0.984 0.051
H 0.047 0.688 0.019
H 0.844 0.543 0.671
H 0.104 0.974 0.031
H 0.378 0.690 0.014
H 0.005 0.274 0.356
H 0.450 0.982 0.049
H 0.960 0.552 0.242
H 0.767 0.308 0.857
H 0.021 0.836 0.249
H 0.281 0.536 0.225
H 0.615 0.256 0.359
H 0.355 0.828 0.248
H 0.622 0.542 0.224
H 0.364 0.286 0.859
H 0.679 0.826 0.248
H 0.518 0.032 0.536
H 0.179 0.571 0.656
H 0.308 0.758 0.489
H 0.753 0.763 0.787
H 0.827 0.949 0.664
H 0.601 0.711 0.487
H 0.117 0.795 0.783
H 0.193 0.986 0.563
H 0.948 0.750 0.488
Au 0.730 0.402 0.509
Au 0.084 0.427 0.498
Au 0.285 0.134 0.716
Au 0.645 0.170 0.698
Rb has 6 to 8 H at 2.69–3.12 Å; K has 4 H at 2.45–2.76 Å; Mg has 6 H at 1.88–2.11 Å; Au has 2 H at 1.63–1.65 Å.
By those neighbours, the Rb polyhedra share corners and edges with one another and form chains; no two K share an anion; the Mg polyhedra share corners, edges and faces with one another and form sheets; no two Au share an anion. All the bonds between cations and anions together form a three-dimensional network.

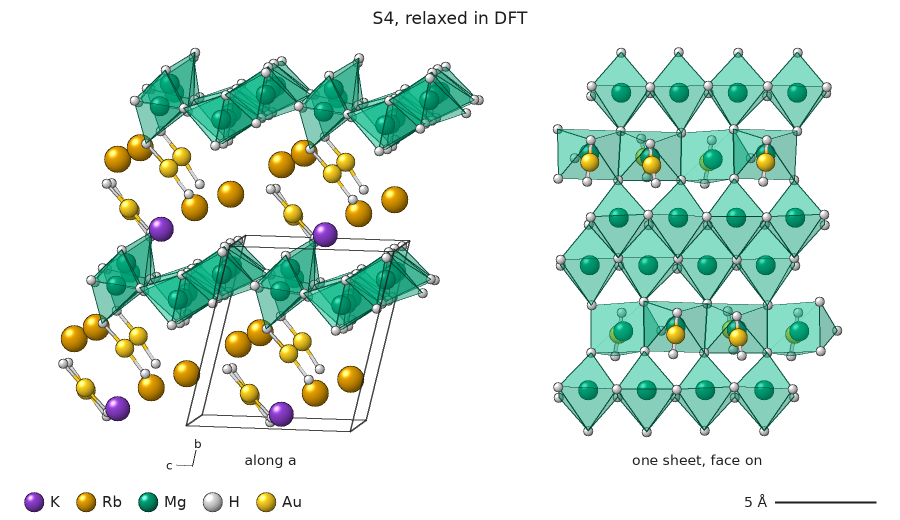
S4, relaxed in DFT, seen along a (left) and as one sheet, face on (right), with its conventional cell outlined. Polyhedra are drawn round Mg, and the bonds of Rb and K are left out.

Volume 14.63 Å³/atom. Energy 0.0 meV/atom above DFT's lowest, where the learned potential had +0.7 above its own lowest of these.
On the final k-mesh, 3×3×3, the largest force is 0.019 eV/Å.
The gap is 2.76 eV, and direct.
The valence top lies at k = (0.000, 0.000, 0.000) in the calculated cell's axes, and is 46% Au d, 24% H s and 22% Au s. Its inverse masses along x, y and z are 0.59, 0.50 and 0.35 per electron mass.
The conduction bottom lies at k = (0.000, 0.000, 0.000) in the calculated cell's axes, and is 44% Au p, 18% Rb s, 8% Rb d, 7% H s and 5% Au d. Its inverse masses along x, y and z are 2.48, 0.03 and 0.61 per electron mass.
The relaxation and the bands in r²SCAN+rVV10 took 9280 s on 16 CPU cores (AMD EPYC).
In our DFT code, on that code's own k-mesh, r²SCAN without rVV10 gives a gap of 2.79 eV and the hybrid with 28.1% exact exchange 4.33 eV. That share is 1/ε∞, with ε∞ = 3.56 from r²SCAN's linear response for this state. Adding the shift gives 4.30 eV.
The density of states per eV and atom, smeared by 0.1 eV, against the energy in eV from the valence top. An orbital's share counts only what lies in the atoms' spheres. Energies with no states are left out. Columns: total, H s, Rb d, Au d.
-7.0: 0.04 0.01 0.00 0.01
-6.8: 0.15 0.03 0.00 0.04
-6.6: 0.19 0.04 0.00 0.06
-6.4: 0.23 0.05 0.00 0.09
-6.2: 0.27 0.06 0.00 0.11
-6.0: 0.13 0.03 0.00 0.02
-5.8: 0.09 0.02 0.00 0.01
-5.6: 0.03 0.01 0.00 0.00
-5.4: 0.14 0.03 0.00 0.01
-5.2: 0.08 0.02 0.00 0.01
-5.0: 0.07 0.01 0.00 0.00
-4.8: 0.12 0.03 0.00 0.01
-4.6: 0.14 0.03 0.00 0.01
-4.4: 0.08 0.02 0.00 0.00
-4.2: 0.08 0.02 0.00 0.01
-4.0: 0.10 0.02 0.00 0.01
-3.8: 0.19 0.04 0.00 0.02
-3.6: 0.18 0.03 0.00 0.03
-3.4: 0.33 0.03 0.00 0.16
-3.2: 0.78 0.05 0.00 0.46
-3.0: 0.86 0.06 0.00 0.53
-2.8: 0.78 0.05 0.00 0.50
-2.6: 0.73 0.06 0.00 0.45
-2.4: 0.63 0.07 0.00 0.32
-2.2: 0.58 0.07 0.00 0.29
-2.0: 0.54 0.09 0.00 0.22
-1.8: 0.48 0.11 0.00 0.12
-1.6: 0.37 0.09 0.00 0.06
-1.4: 0.42 0.11 0.00 0.05
-1.2: 0.39 0.10 0.00 0.05
-1.0: 0.35 0.09 0.00 0.05
-0.8: 0.36 0.10 0.00 0.04
-0.6: 0.17 0.05 0.00 0.02
-0.4: 0.14 0.03 0.00 0.02
-0.2: 0.13 0.02 0.00 0.03
0.0: 0.09 0.01 0.00 0.02
2.8: 0.05 0.00 0.00 0.00
3.0: 0.10 0.00 0.00 0.00
3.2: 0.17 0.00 0.00 0.00
3.4: 0.12 0.00 0.00 0.00
3.6: 0.16 0.00 0.01 0.01
3.8: 0.21 0.00 0.01 0.01
4.0: 0.17 0.00 0.01 0.01
4.2: 0.21 0.01 0.01 0.01
4.4: 0.22 0.01 0.01 0.01
4.6: 0.24 0.01 0.01 0.01
4.8: 0.29 0.01 0.01 0.01
5.0: 0.35 0.01 0.02 0.01
5.2: 0.34 0.01 0.01 0.01
5.4: 0.28 0.01 0.01 0.01
5.6: 0.30 0.01 0.02 0.01
5.8: 0.32 0.01 0.02 0.01
6.0: 0.34 0.01 0.02 0.01
6.2: 0.36 0.01 0.02 0.01
6.4: 0.36 0.01 0.03 0.01
6.6: 0.35 0.01 0.03 0.01
6.8: 0.35 0.01 0.03 0.01
7.0: 0.38 0.01 0.03 0.01
7.2: 0.35 0.01 0.03 0.01
7.4: 0.39 0.01 0.04 0.01
7.6: 0.37 0.01 0.04 0.01
7.8: 0.37 0.01 0.05 0.01
8.0: 0.34 0.01 0.05 0.01
8.2: 0.39 0.01 0.05 0.01
8.4: 0.39 0.02 0.06 0.01
8.6: 0.40 0.02 0.06 0.01
8.8: 0.44 0.02 0.07 0.01
9.0: 0.45 0.02 0.08 0.01
9.2: 0.44 0.02 0.08 0.01
9.4: 0.45 0.02 0.08 0.01
9.6: 0.46 0.02 0.09 0.01

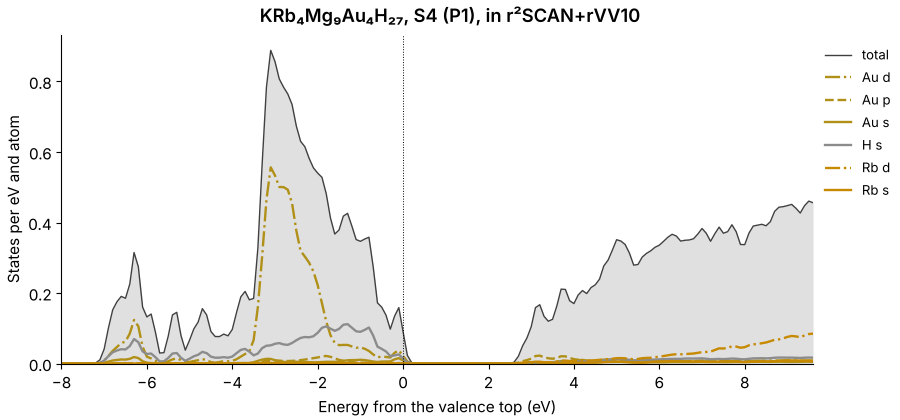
Density of states of S4, smeared by 0.1 eV. The gap on the k-mesh is 2.76 eV. The valence top has most weight on Au d, and the conduction bottom on Au p. No bands along a path were calculated for this cell of 45 atoms.

S5, an ordered state, has 45 atoms in the cell that was calculated.
Its relaxation, from the learned potential's structure, with the volume in Å³/atom, the pressure in GPa, the largest force in eV/Å and the energy in meV/atom above the last step's:
14.824 +0.21 0.093 +0.20
15.122 -0.35 0.089 +0.64
14.828 -0.05 0.031 0.00
Relaxed:
P1; a 8.757, b 9.425, c 9.615, α 106.6, β 117.1, γ 91.0
K 0.672 0.736 0.937
Rb 0.855 0.576 0.305
Rb 0.145 0.756 0.883
Rb 0.498 0.918 0.588
Rb 0.300 0.558 0.195
Mg 0.533 0.159 0.002
Mg 0.868 0.158 0.002
Mg 0.197 0.156 0.995
Mg 0.596 0.320 0.787
Mg 0.924 0.311 0.778
Mg 0.258 0.311 0.778
Mg 0.568 0.233 0.390
Mg 0.885 0.139 0.377
Mg 0.223 0.230 0.391
H 0.713 0.311 0.020
H 0.667 0.207 0.241
H 0.674 0.023 0.954
H 0.042 0.306 0.014
H 0.208 0.438 0.389
H 0.016 0.023 0.969
H 0.376 0.307 0.014
H 0.772 0.742 0.716
H 0.349 0.026 0.970
H 0.777 0.452 0.811
H 0.994 0.701 0.115
H 0.751 0.172 0.774
H 0.116 0.449 0.824
H 0.349 0.739 0.715
H 0.083 0.166 0.768
H 0.442 0.452 0.809
H 0.542 0.698 0.127
H 0.423 0.171 0.773
H 0.829 0.930 0.302
H 0.581 0.441 0.390
H 0.815 0.252 0.539
H 0.975 0.197 0.240
H 0.207 0.026 0.400
H 0.123 0.249 0.538
H 0.319 0.217 0.241
H 0.567 0.024 0.380
H 0.471 0.249 0.541
Au 0.290 0.583 0.562
Au 0.676 0.586 0.563
Au 0.584 0.870 0.254
Au 0.089 0.867 0.252
Rb has 6 to 8 H at 2.75–3.35 Å (uncounted ones from 3.35); K has 8 H at 2.64–3.07 Å; Mg has 5 or 6 H at 1.86–2.04 Å; Au has 2 H at 1.62–1.67 Å.
By those neighbours, the Rb polyhedra share corners and edges with one another and form chains; no two K share an anion; the Mg polyhedra share corners and edges with one another and form sheets; no two Au share an anion. All the bonds between cations and anions together form a three-dimensional network.

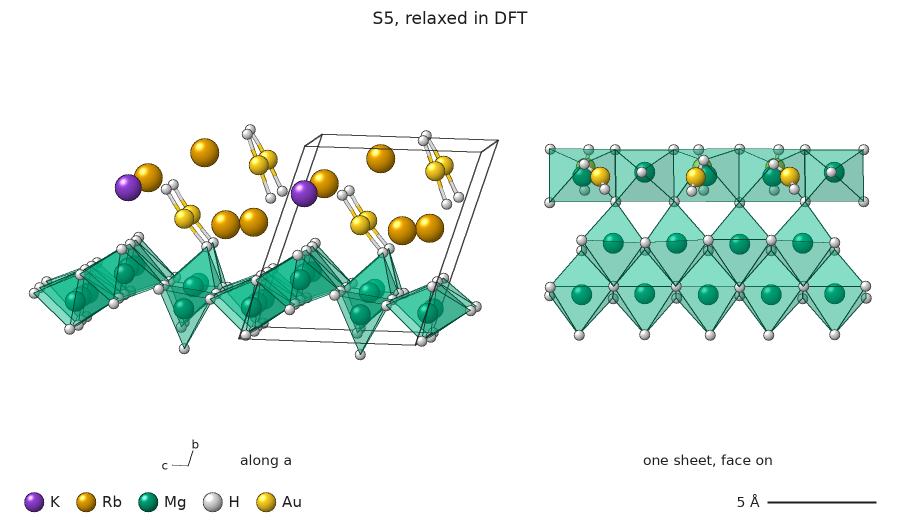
S5, relaxed in DFT, seen along a (left) and as one sheet, face on (right), with its conventional cell outlined. Polyhedra are drawn round Mg, and the bonds of Rb and K are left out.

Volume 14.83 Å³/atom. Energy +1.9 meV/atom above DFT's lowest, where the learned potential had +0.7 above its own lowest of these.
On the final k-mesh, 3×3×3, the largest force is 0.027 eV/Å.
The gap is 2.19 eV, and the smallest direct one 2.51 eV.
The valence top lies at k = (-0.333, 0.000, 0.333) in the calculated cell's axes, and is 52% Au d, 22% H s, 8% Au s, 8% Au p and 3% Mg s. Its inverse masses along x, y and z are 1.33, 0.13 and 0.02 per electron mass.
The conduction bottom lies at k = (0.000, 0.000, 0.333) in the calculated cell's axes, and is 44% Au p, 22% Rb s, 6% Rb d, 6% H s and 5% Rb p. Its inverse masses along x, y and z are 2.51, -0.01 and 0.08 per electron mass.
The relaxation and the bands in r²SCAN+rVV10 took 9385 s on 16 CPU cores (Intel(R) Xeon(R) Processor @ 2.80GHz).
In our DFT code, on that code's own k-mesh, r²SCAN without rVV10 gives a gap of 2.10 eV and the hybrid with 28.1% exact exchange 3.68 eV. That share is 1/ε∞, with ε∞ = 3.56 from r²SCAN's linear response for S4, since this one's own ε∞ wasn't calculated. Adding the shift gives 3.76 eV.
The density of states per eV and atom, smeared by 0.1 eV, against the energy in eV from the valence top. An orbital's share counts only what lies in the atoms' spheres. Energies with no states are left out. Columns: total, H s, Rb d, Au d.
-7.6: 0.04 0.01 0.00 0.01
-7.4: 0.15 0.03 0.00 0.03
-7.2: 0.12 0.03 0.00 0.04
-7.0: 0.26 0.06 0.00 0.09
-6.8: 0.23 0.05 0.00 0.08
-6.6: 0.18 0.04 0.00 0.04
-6.4: 0.12 0.02 0.00 0.02
-6.2: 0.03 0.01 0.00 0.00
-6.0: 0.12 0.03 0.00 0.01
-5.8: 0.09 0.02 0.00 0.02
-5.6: 0.07 0.01 0.00 0.01
-5.4: 0.16 0.03 0.00 0.02
-5.2: 0.13 0.03 0.00 0.01
-5.0: 0.08 0.02 0.00 0.00
-4.8: 0.11 0.02 0.00 0.02
-4.6: 0.15 0.03 0.00 0.02
-4.4: 0.25 0.05 0.00 0.03
-4.2: 0.20 0.04 0.00 0.03
-4.0: 0.16 0.03 0.00 0.04
-3.8: 0.48 0.06 0.00 0.24
-3.6: 0.81 0.07 0.00 0.48
-3.4: 0.75 0.06 0.00 0.47
-3.2: 0.83 0.06 0.00 0.54
-3.0: 0.70 0.06 0.00 0.42
-2.8: 0.84 0.07 0.00 0.52
-2.6: 0.53 0.08 0.00 0.21
-2.4: 0.41 0.08 0.00 0.10
-2.2: 0.40 0.09 0.00 0.07
-2.0: 0.51 0.12 0.00 0.08
-1.8: 0.51 0.13 0.00 0.07
-1.6: 0.40 0.11 0.00 0.04
-1.4: 0.20 0.06 0.00 0.01
-1.2: 0.16 0.04 0.00 0.02
-1.0: 0.06 0.02 0.00 0.01
-0.6: 0.01 0.00 0.00 0.00
-0.4: 0.06 0.01 0.00 0.01
-0.2: 0.03 0.00 0.00 0.01
0.0: 0.12 0.01 0.00 0.03
0.2: 0.01 0.00 0.00 0.00
2.0: 0.01 0.00 0.00 0.00
2.2: 0.06 0.00 0.00 0.00
2.4: 0.06 0.00 0.00 0.00
2.6: 0.15 0.00 0.00 0.00
2.8: 0.12 0.00 0.00 0.00
3.0: 0.12 0.00 0.00 0.00
3.2: 0.13 0.00 0.00 0.00
3.4: 0.21 0.01 0.01 0.01
3.6: 0.26 0.01 0.01 0.01
3.8: 0.26 0.01 0.01 0.01
4.0: 0.26 0.01 0.01 0.01
4.2: 0.35 0.01 0.01 0.01
4.4: 0.31 0.01 0.01 0.01
4.6: 0.36 0.01 0.02 0.01
4.8: 0.36 0.01 0.02 0.01
5.0: 0.33 0.01 0.02 0.01
5.2: 0.38 0.01 0.02 0.01
5.4: 0.31 0.01 0.02 0.01
5.6: 0.31 0.01 0.02 0.01
5.8: 0.36 0.01 0.03 0.01
6.0: 0.38 0.01 0.03 0.01
6.2: 0.39 0.02 0.04 0.01
6.4: 0.35 0.01 0.03 0.01
6.6: 0.39 0.02 0.04 0.01
6.8: 0.41 0.02 0.05 0.01
7.0: 0.35 0.01 0.04 0.01
7.2: 0.30 0.01 0.04 0.01
7.4: 0.37 0.02 0.05 0.01
7.6: 0.43 0.02 0.06 0.01
7.8: 0.45 0.02 0.06 0.01
8.0: 0.35 0.01 0.05 0.01
8.2: 0.40 0.02 0.06 0.01
8.4: 0.48 0.02 0.08 0.01
8.6: 0.47 0.02 0.08 0.01
8.8: 0.43 0.02 0.07 0.01

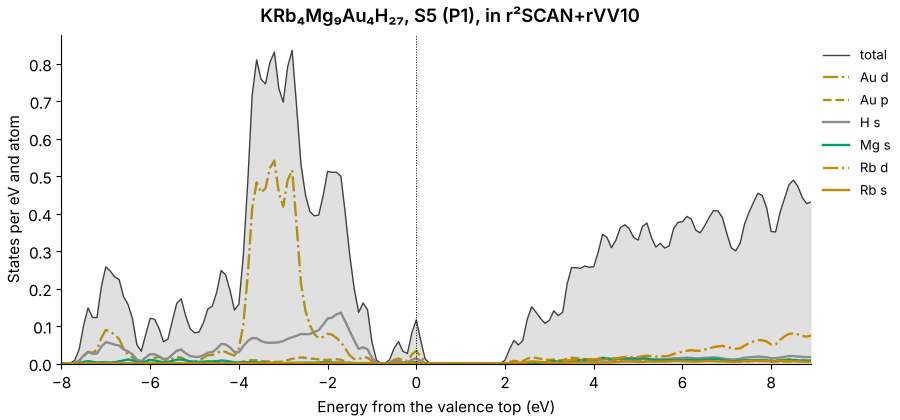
Density of states of S5, smeared by 0.1 eV. The gap on the k-mesh is 2.19 eV. The valence top has most weight on Au d, and the conduction bottom on Au p. No bands along a path were calculated for this cell of 45 atoms.

S51, an ordered state of polymorph S15, has 45 atoms in the cell that was calculated.
Relaxed:
Cm; a 17.213, b 8.768, c 9.582, α 90.0, β 111.1, γ 90.0
K 2a 0.219 0.500 0.261
Rb 2a 0.244 0.000 0.249
Rb 2a 0.436 0.000 0.167
Rb 2a 0.399 0.500 0.084
Rb 2a 0.096 0.000 0.443
Mg 4b 0.198 0.333 0.836
Mg 2a 0.204 0.000 0.844
Mg 2a 0.300 0.500 0.673
Mg 4b 0.309 0.833 0.686
Mg 4b 0.000 0.171 0.757
Mg 2a 0.014 0.500 0.833
H 2a 0.188 0.500 0.689
H 4b 0.080 0.336 0.796
H 2a 0.222 0.500 0.973
H 4b 0.193 0.837 0.696
H 4b 0.001 0.814 0.553
H 4b 0.223 0.834 0.978
H 4b 0.334 0.721 0.252
H 4b 0.289 0.669 0.544
H 4b 0.134 0.744 0.282
H 4b 0.314 0.664 0.826
H 2a 0.281 0.000 0.552
H 2a 0.320 0.000 0.838
H 2a 0.048 0.500 0.036
H 4b 0.428 0.846 0.735
H 4b 0.493 0.323 0.956
H 2a 0.078 0.000 0.782
H 2a 0.425 0.500 0.733
Au 4b 0.413 0.300 0.408
Au 4b 0.067 0.225 0.115
Rb has 2 or 7 H at 2.65–3.06 Å; K has 8 H at 2.64–2.97 Å; Mg has 5 or 6 H at 1.82–2.03 Å; Au has 2 H at 1.63–1.65 Å.
By those neighbours, the Rb polyhedra share corners and faces with one another and form isolated groups and chains; no two K share an anion; the Mg polyhedra share corners and edges with one another and form sheets; no two Au share an anion. All the bonds between cations and anions together form a three-dimensional network.
Volume 14.99 Å³/atom. Energy +5.5 meV/atom above DFT's lowest, where the learned potential had +4.2 above its own lowest of these.
On the final k-mesh, 3×3×3, the largest force is 0.025 eV/Å.
The gap is 2.60 eV, and the smallest direct one 2.93 eV.
The valence top lies at k = (0.333, 0.000, 0.000) in the calculated cell's axes, and is 48% Au d, 27% H s, 11% Au s and 3% Au p. Its inverse masses along x, y and z are 0.04, 1.70 and 0.13 per electron mass.
The conduction bottom lies at k = (0.000, 0.333, 0.000) in the calculated cell's axes, and is 37% Au p, 24% Rb s, 8% Rb d, 8% K s and 5% H s. Its inverse masses along x, y and z are 0.08, 1.58 and 0.01 per electron mass.
The relaxation and the bands in r²SCAN+rVV10 took 6033 s on 16 CPU cores (AMD EPYC).
In our DFT code, on that code's own k-mesh, r²SCAN without rVV10 gives a gap of 2.46 eV and the hybrid with 28.1% exact exchange 4.08 eV. That share is 1/ε∞, with ε∞ = 3.56 from r²SCAN's linear response for S4, since this one's own ε∞ wasn't calculated. Adding the shift gives 4.21 eV.

S680, an ordered state, has 45 atoms in the cell that was calculated.
Relaxed:
P1; a 8.885, b 8.914, c 11.473, α 100.2, β 96.0, γ 119.7
K 0.801 0.248 0.509
Rb 0.649 0.104 0.118
Rb 0.016 0.849 0.131
Rb 0.483 0.596 0.538
Rb 0.410 0.527 0.124
Mg 0.571 0.379 0.814
Mg 0.895 0.702 0.806
Mg 0.240 0.040 0.819
Mg 0.910 0.378 0.828
Mg 0.243 0.702 0.806
Mg 0.568 0.028 0.801
Mg 0.240 0.374 0.805
Mg 0.098 0.601 0.379
Mg 0.900 0.033 0.817
H 0.768 0.442 0.724
H 0.357 0.181 0.158
H 0.734 0.618 0.912
H 0.102 0.788 0.735
H 0.691 0.685 0.349
H 0.046 0.961 0.908
H 0.432 0.120 0.733
H 0.227 0.489 0.300
H 0.378 0.298 0.906
H 0.084 0.439 0.725
H 0.505 0.281 0.453
H 0.045 0.632 0.902
H 0.415 0.791 0.714
H 0.868 0.450 0.257
H 0.382 0.963 0.903
H 0.771 0.124 0.721
H 0.183 0.850 0.366
H 0.708 0.290 0.901
H 0.416 0.418 0.717
H 0.935 0.072 0.292
H 0.346 0.613 0.907
H 0.791 0.796 0.718
H 0.093 0.547 0.518
H 0.725 0.997 0.906
H 0.099 0.116 0.735
H 0.566 0.921 0.311
H 0.048 0.296 0.904
Au 0.432 0.233 0.307
Au 0.772 0.561 0.307
Au 0.083 0.277 0.296
Au 0.376 0.890 0.337
Rb has 5 to 7 H at 2.69–3.25 Å (uncounted ones from 3.28); K has 6 H at 2.61–2.94 Å; Mg has 4 or 6 H at 1.75–2.06 Å; Au has 2 H at 1.62–1.67 Å.
By those neighbours, the Rb polyhedra share corners and edges with one another and form chains; no two K share an anion; the Mg polyhedra share edges with one another and form isolated groups and sheets; no two Au share an anion. All the bonds between cations and anions together form a three-dimensional network.
Volume 16.82 Å³/atom. Energy +22.2 meV/atom above DFT's lowest, where the learned potential had +17.2 above its own lowest of these.
On the final k-mesh, 3×3×2, the largest force is 0.026 eV/Å.
The gap is 3.10 eV, and direct to within 0.005 eV.
The valence top lies at k = (0.000, 0.333, 0.000) in the calculated cell's axes, and is 56% Au d, 22% Au s, 12% H s and 6% Au p. Its inverse masses along x, y and z are 0.21, 1.09 and 0.02 per electron mass.
The conduction bottom lies at k = (0.000, 0.333, 0.500) in the calculated cell's axes, and is 49% Au p, 8% Rb d, 8% Au d, 8% Rb s and 6% Au s. Its inverse masses along x, y and z are 0.25, 1.89 and 0.17 per electron mass.
The relaxation and the bands in r²SCAN+rVV10 took 4122 s on 16 CPU cores (Intel(R) Xeon(R) Processor).
In our DFT code, on that code's own k-mesh, r²SCAN without rVV10 gives a gap of 3.11 eV and the hybrid with 28.1% exact exchange 4.63 eV. That share is 1/ε∞, with ε∞ = 3.56 from r²SCAN's linear response for S4, since this one's own ε∞ wasn't calculated. Adding the shift gives 4.62 eV.

S8, an ordered state, has 45 atoms in the cell that was calculated.
Its relaxation, from the learned potential's structure, with the volume in Å³/atom, the pressure in GPa, the largest force in eV/Å and the energy in meV/atom above the last step's:
14.912 +0.08 0.094 +0.44
14.638 +0.54 0.092 +0.54
14.803 -0.05 0.035 0.00
Relaxed:
P1; a 8.793, b 9.200, c 9.490, α 96.2, β 115.0, γ 101.3
K 0.847 0.069 0.478
Rb 0.497 0.500 0.695
Rb 0.276 0.127 0.348
Rb 0.679 0.278 0.105
Rb 0.100 0.410 0.888
Mg 0.572 0.832 0.009
Mg 0.913 0.823 0.015
Mg 0.250 0.842 0.018
Mg 0.825 0.691 0.259
Mg 0.160 0.681 0.260
Mg 0.495 0.687 0.269
Mg 0.208 0.783 0.628
Mg 0.653 0.895 0.721
Mg 0.867 0.749 0.645
H 0.710 0.687 0.024
H 0.461 0.800 0.771
H 0.758 0.958 0.975
H 0.059 0.683 0.028
H 0.841 0.536 0.661
H 0.110 0.968 0.035
H 0.383 0.688 0.022
H 0.000 0.257 0.345
H 0.452 0.976 0.029
H 0.952 0.554 0.243
H 0.756 0.340 0.859
H 0.011 0.839 0.243
H 0.292 0.545 0.243
H 0.612 0.243 0.362
H 0.354 0.836 0.248
H 0.628 0.556 0.249
H 0.368 0.299 0.870
H 0.682 0.838 0.244
H 0.547 0.030 0.577
H 0.159 0.556 0.638
H 0.282 0.760 0.477
H 0.771 0.740 0.795
H 0.872 0.957 0.710
H 0.619 0.748 0.509
H 0.120 0.780 0.783
H 0.197 0.993 0.585
H 0.950 0.761 0.490
Au 0.727 0.393 0.505
Au 0.071 0.410 0.484
Au 0.289 0.143 0.732
Au 0.652 0.187 0.718
Rb has 7 H at 2.66–3.13 Å; K has 4 H at 2.48–2.79 Å; Mg has 6 H at 1.81–2.17 Å; Au has 2 H at 1.63–1.66 Å.
By those neighbours, the Rb polyhedra share corners and edges with one another and form chains; no two K share an anion; the Mg polyhedra share corners, edges and faces with one another and form sheets; no two Au share an anion. All the bonds between cations and anions together form a three-dimensional network.

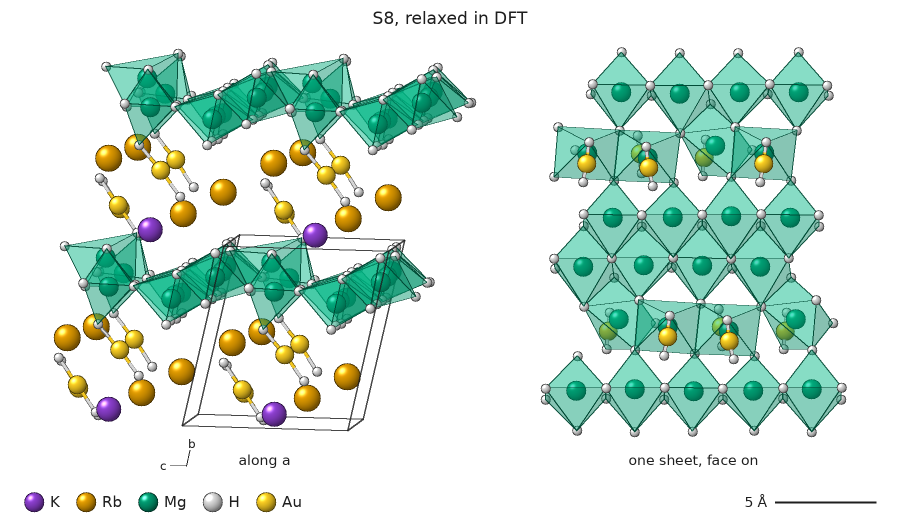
S8, relaxed in DFT, seen along a (left) and as one sheet, face on (right), with its conventional cell outlined. Polyhedra are drawn round Mg, and the bonds of Rb and K are left out.

Volume 14.80 Å³/atom. Energy +0.8 meV/atom above DFT's lowest, where the learned potential had +1.3 above its own lowest of these.
On the final k-mesh, 3×3×3, the largest force is 0.035 eV/Å.
The gap is 2.83 eV, and the smallest direct one 2.86 eV.
The valence top lies at k = (0.000, 0.000, 0.000) in the calculated cell's axes, and is 48% Au d, 23% H s and 21% Au s. Its inverse masses along x, y and z are 0.79, 0.22 and 0.42 per electron mass.
The conduction bottom lies at k = (0.000, 0.333, 0.000) in the calculated cell's axes, and is 46% Au p, 15% Rb s, 7% K s, 6% Rb d and 6% Mg s. Its inverse masses along x, y and z are 1.72, 1.12 and 0.74 per electron mass.
The relaxation and the bands in r²SCAN+rVV10 took 7350 s on 16 CPU cores (Intel(R) Xeon(R) Processor).
In our DFT code, on that code's own k-mesh, r²SCAN without rVV10 gives a gap of 2.88 eV and the hybrid with 28.1% exact exchange 4.43 eV. That share is 1/ε∞, with ε∞ = 3.56 from r²SCAN's linear response for S4, since this one's own ε∞ wasn't calculated. Adding the shift gives 4.38 eV.
The density of states per eV and atom, smeared by 0.1 eV, against the energy in eV from the valence top. An orbital's share counts only what lies in the atoms' spheres. Energies with no states are left out. Columns: total, H s, Rb d, Au d.
-7.0: 0.02 0.00 0.00 0.00
-6.8: 0.12 0.03 0.00 0.03
-6.6: 0.20 0.04 0.00 0.06
-6.4: 0.18 0.04 0.00 0.06
-6.2: 0.29 0.06 0.00 0.11
-6.0: 0.24 0.05 0.00 0.06
-5.8: 0.06 0.01 0.00 0.01
-5.6: 0.03 0.01 0.00 0.00
-5.4: 0.13 0.03 0.00 0.01
-5.2: 0.09 0.02 0.00 0.01
-5.0: 0.07 0.01 0.00 0.00
-4.8: 0.09 0.02 0.00 0.01
-4.6: 0.15 0.03 0.00 0.01
-4.4: 0.08 0.02 0.00 0.00
-4.2: 0.05 0.01 0.00 0.00
-4.0: 0.10 0.02 0.00 0.01
-3.8: 0.18 0.04 0.00 0.02
-3.6: 0.22 0.03 0.00 0.07
-3.4: 0.42 0.04 0.00 0.21
-3.2: 0.70 0.04 0.00 0.42
-3.0: 0.74 0.05 0.00 0.44
-2.8: 0.75 0.06 0.00 0.46
-2.6: 0.85 0.06 0.00 0.54
-2.4: 0.60 0.07 0.00 0.31
-2.2: 0.58 0.07 0.00 0.28
-2.0: 0.54 0.08 0.00 0.23
-1.8: 0.49 0.10 0.00 0.14
-1.6: 0.41 0.10 0.00 0.07
-1.4: 0.43 0.11 0.00 0.06
-1.2: 0.35 0.09 0.00 0.04
-1.0: 0.38 0.10 0.00 0.05
-0.8: 0.40 0.11 0.00 0.04
-0.6: 0.19 0.05 0.00 0.02
-0.4: 0.12 0.03 0.00 0.02
-0.2: 0.14 0.02 0.00 0.04
0.0: 0.08 0.01 0.00 0.02
2.8: 0.04 0.00 0.00 0.00
3.0: 0.10 0.00 0.00 0.00
3.2: 0.17 0.00 0.00 0.00
3.4: 0.14 0.00 0.00 0.00
3.6: 0.16 0.00 0.01 0.01
3.8: 0.18 0.00 0.01 0.01
4.0: 0.19 0.00 0.01 0.01
4.2: 0.22 0.01 0.01 0.01
4.4: 0.21 0.01 0.01 0.01
4.6: 0.22 0.01 0.01 0.01
4.8: 0.29 0.01 0.01 0.01
5.0: 0.33 0.01 0.01 0.01
5.2: 0.33 0.01 0.01 0.01
5.4: 0.30 0.01 0.01 0.01
5.6: 0.30 0.01 0.01 0.01
5.8: 0.30 0.01 0.01 0.01
6.0: 0.31 0.01 0.02 0.01
6.2: 0.38 0.01 0.02 0.01
6.4: 0.37 0.01 0.03 0.01
6.6: 0.35 0.01 0.03 0.01
6.8: 0.38 0.02 0.03 0.01
7.0: 0.37 0.01 0.03 0.01
7.2: 0.35 0.01 0.03 0.01
7.4: 0.36 0.01 0.04 0.01
7.6: 0.41 0.01 0.05 0.01
7.8: 0.41 0.01 0.06 0.01
8.0: 0.39 0.01 0.06 0.01
8.2: 0.38 0.01 0.05 0.01
8.4: 0.40 0.02 0.05 0.01
8.6: 0.39 0.02 0.06 0.01
8.8: 0.46 0.02 0.07 0.01
9.0: 0.42 0.02 0.07 0.01
9.2: 0.46 0.02 0.08 0.01
9.4: 0.42 0.02 0.08 0.01
9.6: 0.45 0.02 0.09 0.01

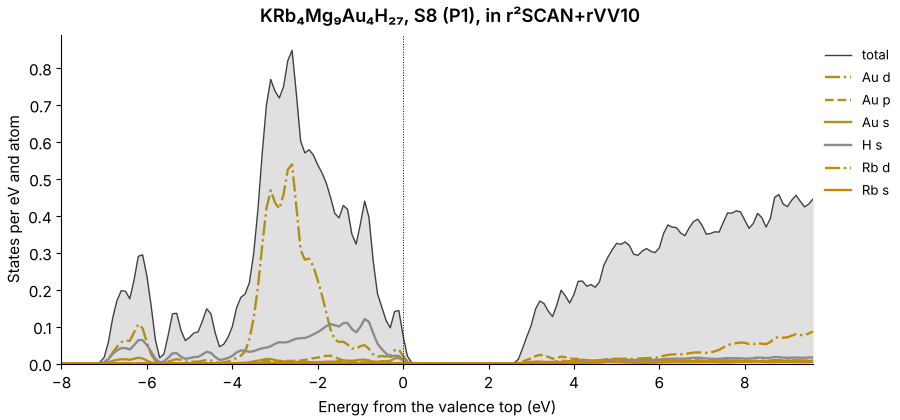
Density of states of S8, smeared by 0.1 eV. The gap on the k-mesh is 2.83 eV. The valence top has most weight on Au d, and the conduction bottom on Au p. No bands along a path were calculated for this cell of 45 atoms.

S9, an ordered state, has 45 atoms in the cell that was calculated.
Its relaxation, from the learned potential's structure, with the volume in Å³/atom, the pressure in GPa, the largest force in eV/Å and the energy in meV/atom above the last step's:
14.729 +0.09 0.087 +0.46
14.441 +0.53 0.083 +0.62
14.625 -0.06 0.029 0.00
Relaxed:
Cm; a 16.909, b 8.800, c 9.146, α 90.0, β 104.7, γ 90.0
K 2a 0.204 0.500 0.484
Rb 2a 0.241 0.000 0.401
Rb 2a 0.376 0.500 0.276
Rb 2a 0.477 0.000 0.154
Rb 2a 0.054 0.000 0.061
Mg 4b 0.292 0.834 0.874
Mg 2a 0.294 0.500 0.871
Mg 2a 0.408 0.000 0.711
Mg 4b 0.403 0.331 0.703
Mg 4b 0.100 0.673 0.791
Mg 2a 0.101 0.000 0.699
H 2a 0.289 0.000 0.723
H 2a 0.088 0.000 0.491
H 2a 0.307 0.000 0.011
H 4b 0.289 0.332 0.721
H 4b 0.120 0.298 0.588
H 4b 0.308 0.336 0.006
H 4b 0.001 0.805 0.261
H 4b 0.389 0.163 0.570
H 4b 0.245 0.304 0.287
H 4b 0.409 0.167 0.859
H 2a 0.383 0.500 0.570
H 2a 0.408 0.500 0.853
H 4b 0.173 0.848 0.824
H 4b 0.024 0.847 0.753
H 4b 0.084 0.333 0.998
H 2a 0.174 0.500 0.805
H 2a 0.026 0.500 0.755
Au 4b 0.061 0.226 0.430
Au 4b 0.168 0.676 0.139
Rb has 6 or 7 H at 2.66–3.05 Å; K has 8 H at 2.60–3.10 Å; Mg has 5 or 6 H at 1.85–2.04 Å; Au has 2 H at 1.63–1.66 Å.
By those neighbours, the Rb polyhedra share corners and edges with one another and form chains; no two K share an anion; the Mg polyhedra share corners and edges with one another and form sheets; no two Au share an anion. All the bonds between cations and anions together form a three-dimensional network.

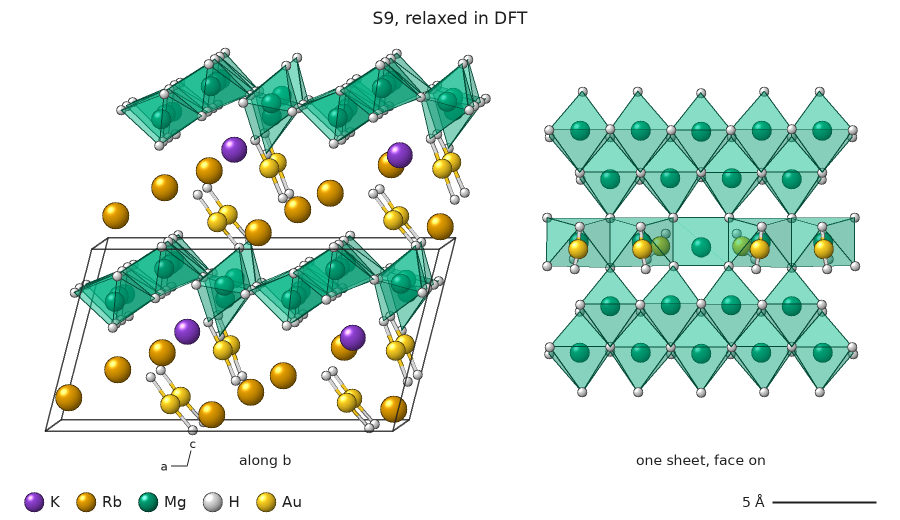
S9, relaxed in DFT, seen along b (left) and as one sheet, face on (right), with its conventional cell outlined. Polyhedra are drawn round Mg, and the bonds of Rb and K are left out.

Volume 14.62 Å³/atom. Energy +1.6 meV/atom above DFT's lowest, where the learned potential had +1.5 above its own lowest of these.
On the final k-mesh, 3×3×3, the largest force is 0.032 eV/Å.
The gap is 2.06 eV, and the smallest direct one 2.39 eV.
The valence top lies at k = (0.333, 0.000, 0.000) in the calculated cell's axes, and is 52% Au d, 20% H s, 9% Au p and 8% Au s. Its inverse masses along x, y and z are 0.02, 1.10 and 0.31 per electron mass.
The conduction bottom lies at k = (0.000, 0.000, 0.000) in the calculated cell's axes, and is 41% Au p, 28% Rb s, 5% H s, 5% Rb d and 4% Au d. Its inverse masses along x, y and z are 0.41, 2.38 and 0.62 per electron mass.
The relaxation and the bands in r²SCAN+rVV10 took 1342 s on 16 CPU cores (AMD EPYC).
In our DFT code, on that code's own k-mesh, r²SCAN without rVV10 gives a gap of 1.99 eV and the hybrid with 28.1% exact exchange 3.53 eV. That share is 1/ε∞, with ε∞ = 3.56 from r²SCAN's linear response for S4, since this one's own ε∞ wasn't calculated. Adding the shift gives 3.61 eV.
The density of states per eV and atom, smeared by 0.1 eV, against the energy in eV from the valence top. An orbital's share counts only what lies in the atoms' spheres. Energies with no states are left out. Columns: total, H s, Rb d, Au d.
-7.8: 0.06 0.01 0.00 0.01
-7.6: 0.14 0.03 0.00 0.02
-7.4: 0.07 0.02 0.00 0.02
-7.2: 0.23 0.05 0.00 0.07
-7.0: 0.30 0.07 0.00 0.10
-6.8: 0.20 0.04 0.00 0.05
-6.6: 0.10 0.02 0.00 0.01
-6.4: 0.04 0.01 0.00 0.01
-6.2: 0.13 0.03 0.00 0.02
-6.0: 0.09 0.02 0.00 0.02
-5.8: 0.14 0.03 0.00 0.02
-5.6: 0.14 0.03 0.00 0.02
-5.4: 0.18 0.04 0.00 0.02
-5.2: 0.15 0.03 0.00 0.02
-5.0: 0.07 0.02 0.00 0.01
-4.8: 0.14 0.03 0.00 0.01
-4.6: 0.24 0.05 0.00 0.02
-4.4: 0.10 0.02 0.00 0.01
-4.2: 0.13 0.03 0.00 0.03
-4.0: 0.48 0.05 0.00 0.22
-3.8: 0.75 0.07 0.00 0.43
-3.6: 0.77 0.06 0.00 0.48
-3.4: 0.81 0.06 0.00 0.51
-3.2: 0.65 0.06 0.00 0.37
-3.0: 0.73 0.06 0.00 0.46
-2.8: 0.61 0.08 0.00 0.31
-2.6: 0.47 0.09 0.00 0.15
-2.4: 0.49 0.12 0.00 0.09
-2.2: 0.46 0.12 0.00 0.07
-2.0: 0.44 0.12 0.00 0.06
-1.8: 0.37 0.09 0.00 0.06
-1.6: 0.28 0.08 0.00 0.03
-1.4: 0.09 0.02 0.00 0.02
-1.2: 0.13 0.02 0.00 0.03
-1.0: 0.02 0.00 0.00 0.01
-0.4: 0.04 0.00 0.00 0.01
-0.2: 0.06 0.01 0.00 0.02
0.0: 0.11 0.01 0.00 0.03
0.2: 0.01 0.00 0.00 0.00
2.0: 0.02 0.00 0.00 0.00
2.2: 0.06 0.00 0.00 0.00
2.4: 0.12 0.00 0.00 0.00
2.6: 0.17 0.00 0.00 0.00
2.8: 0.14 0.00 0.00 0.00
3.0: 0.15 0.00 0.01 0.00
3.2: 0.22 0.01 0.01 0.01
3.4: 0.24 0.01 0.01 0.01
3.6: 0.27 0.01 0.01 0.01
3.8: 0.26 0.01 0.01 0.01
4.0: 0.33 0.01 0.02 0.01
4.2: 0.34 0.01 0.01 0.01
4.4: 0.32 0.01 0.01 0.01
4.6: 0.31 0.01 0.01 0.01
4.8: 0.34 0.01 0.02 0.01
5.0: 0.36 0.01 0.02 0.01
5.2: 0.38 0.01 0.02 0.01
5.4: 0.34 0.01 0.02 0.01
5.6: 0.31 0.01 0.02 0.01
5.8: 0.38 0.02 0.03 0.01
6.0: 0.33 0.01 0.03 0.01
6.2: 0.36 0.02 0.03 0.01
6.4: 0.37 0.01 0.04 0.01
6.6: 0.35 0.01 0.04 0.01
6.8: 0.33 0.01 0.04 0.01
7.0: 0.38 0.01 0.05 0.01
7.2: 0.36 0.01 0.05 0.01
7.4: 0.37 0.01 0.05 0.01
7.6: 0.37 0.02 0.05 0.01
7.8: 0.42 0.01 0.06 0.01
8.0: 0.46 0.02 0.07 0.01
8.2: 0.47 0.02 0.08 0.01
8.4: 0.39 0.01 0.07 0.01
8.6: 0.45 0.02 0.08 0.01

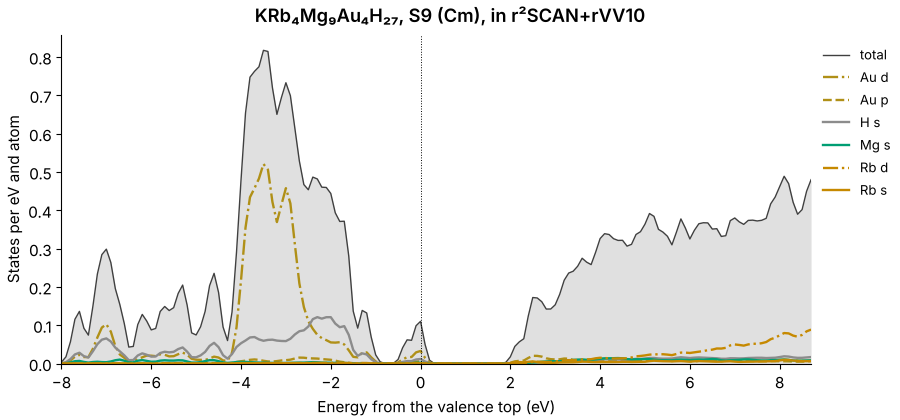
Density of states of S9, smeared by 0.1 eV. The gap on the k-mesh is 2.06 eV. The valence top has most weight on Au d, and the conduction bottom on Au p. No bands along a path were calculated for this cell of 45 atoms.
